# The electronic structure of MgTiH2N, state by state

The nominal charges in MgTiH2N are Mg +2, Ti +3, H -1 and N -3. A search with a learned interatomic potential found its low states, of which a few were chosen to stand for the rest. The states were relaxed in DFT (VASP 6.6.1, r²SCAN+rVV10, PAW, a cutoff of 600 eV, no spin-orbit coupling and no U), keeping their symmetry. They were picked by the potential's energies, as the lowest states of the close polymorphs and of some unlike ones, with samples of the orderings, so some low states are left out. The relaxations used a coarser k-mesh than the final energies and bands. Spins started parallel, so other magnetic orders weren't tried here. A structure is given by its space group, its conventional cell in Å and degrees, and one atom of each site, with its Wyckoff position and fractional coordinates. Wave vectors and meshes refer to the primitive cell that was calculated, which isn't always the one printed. An atom's neighbours are those within 1.2 times the distance of its nearest, with each distance scaled by the two atoms' covalent radii, and any within the sum of those radii.

F1-SQS, a special quasirandom structure of polymorph S1, has 30 atoms in the cell that was calculated.
Its relaxation, from the learned potential's structure, with the volume in Å³/atom, the pressure in GPa, the largest force in eV/Å and the energy in meV/atom above the last step's:
9.183 -0.01 0.170 +0.44
9.368 -1.42 0.151 +1.30
9.183 -0.01 0.170 +0.44
9.368 -1.42 0.157 +1.29
9.098 +0.75 0.093 +0.32
9.167 -0.07 0.073 +0.06
9.174 +0.01 0.347 +0.69
9.139 +0.17 0.054 +0.01
9.145 +0.10 0.010 0.00
Relaxed:
Cm; a 5.275, b 3.045, c 34.194, α 90.0, β 92.8, γ 90.0
Mg 2a 0.299 0.000 0.721
Mg 2a 0.036 0.000 0.949
Mg 2a 0.206 0.000 0.419
Mg 2a 0.059 0.500 0.483
Mg 2a 0.121 0.000 0.212
Mg 2a 0.248 0.500 0.093
Ti 2a 0.345 0.000 0.868
Ti 2a 0.155 0.500 0.792
Ti 2a 0.444 0.500 0.650
Ti 2a 0.253 0.000 0.571
Ti 2a 0.391 0.000 0.020
Ti 2a 0.348 0.500 0.343
H 2a 0.328 0.000 0.813
H 2a 0.172 0.500 0.848
H 2a 0.017 0.000 0.887
H 2a 0.362 0.000 0.923
H 2a 0.236 0.000 0.518
H 2a 0.414 0.500 0.552
H 2a 0.091 0.500 0.585
H 2a 0.270 0.000 0.626
H 2a 0.423 0.000 0.119
H 2a 0.462 0.000 0.238
H 2a 0.279 0.500 0.185
H 2a 0.172 0.000 0.312
N 2a 0.478 0.500 0.759
N 2a 0.120 0.500 0.681
N 2a 0.382 0.500 0.451
N 2a 0.023 0.500 0.369
N 2a 0.069 0.000 0.053
N 2a 0.215 0.500 0.986
Mg has 3 or 6 H/N at 1.98–2.45 Å (uncounted ones from 2.11); Ti has 3 to 8 H/N at 1.82–2.12 Å (uncounted ones from 2.06).
By those neighbours, the Mg polyhedra share corners and edges with one another and form sheets; the Ti polyhedra share corners and edges with one another and form sheets. All the bonds between cations and anions together form isolated groups and sheets.

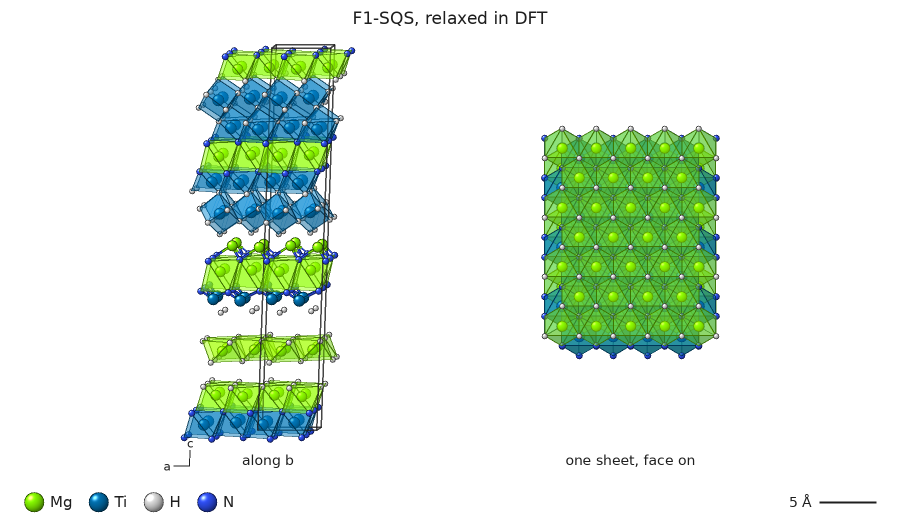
F1-SQS, relaxed in DFT, seen along b (left) and as one sheet, face on (right), with its conventional cell outlined. Polyhedra are drawn round Mg and Ti where four to nine neighbours enclose it.

Volume 9.14 Å³/atom. Energy +108.9 meV/atom above DFT's lowest, where the learned potential had +109.9 above its own lowest of these.
On the final k-mesh, 13×13×1, the largest force is 0.028 eV/Å.
It is a metal, with 0.215 states per eV and atom at the Fermi level (0.120 up and 0.095 down), whose weight in the atoms' spheres is 76% Ti d and 18% N p.
The net moment's size is 0.52 μB for the 30 atoms, with Ti 0.00 to 0.41 in the atoms' spheres.
The relaxation and the bands in r²SCAN+rVV10 took 5210 s on 60 CPU cores (Intel(R) Xeon(R) Processor), not counting earlier runs of it.
The bands nearest the Fermi level, in eV from it, for the up spin:
Γ: -3.45 -3.43 -3.43 -2.42 -2.26 -1.39 -1.39 -0.93 0.13 0.13 0.23 0.23 0.36 0.36 0.39 0.62
C: -4.14 -3.99 -3.80 -3.71 -3.67 -3.67 -3.64 -3.02 -2.65 -2.64 -1.72 -1.65 -0.83 -0.82 -0.78 0.12
C_2: -4.14 -3.99 -3.80 -3.71 -3.67 -3.67 -3.64 -3.02 -2.65 -2.64 -1.72 -1.65 -0.83 -0.82 -0.78 0.12
Y_2: -4.05 -3.93 -3.71 -3.56 -3.49 -3.42 -3.38 -3.14 -2.60 -2.02 -1.98 -1.49 -0.70 -0.45 -0.15 0.35
M_2: -4.05 -3.93 -3.71 -3.56 -3.49 -3.42 -3.38 -3.14 -2.60 -2.02 -1.98 -1.49 -0.70 -0.45 -0.15 0.35
D: -4.14 -3.99 -3.80 -3.72 -3.67 -3.67 -3.64 -3.02 -2.65 -2.64 -1.72 -1.65 -0.83 -0.82 -0.78 0.12
D_2: -4.14 -3.99 -3.80 -3.72 -3.67 -3.67 -3.64 -3.02 -2.65 -2.64 -1.72 -1.65 -0.83 -0.82 -0.78 0.12
A: -3.51 -3.43 -3.43 -2.37 -2.30 -1.39 -1.39 -0.93 0.13 0.13 0.23 0.23 0.36 0.36 0.38 0.62
L_2: -4.05 -3.93 -3.71 -3.56 -3.49 -3.41 -3.37 -3.15 -2.61 -2.02 -1.98 -1.49 -0.70 -0.45 -0.15 0.35
V_2: -4.05 -3.93 -3.71 -3.56 -3.49 -3.41 -3.37 -3.15 -2.61 -2.02 -1.98 -1.49 -0.70 -0.45 -0.15 0.35
0.5 of the way from Γ to C: -3.63 -3.57 -3.36 -3.27 -3.12 -2.89 -2.64 -2.34 -2.26 -1.79 -1.09 -0.94 -0.76 -0.47 0.18 0.27
0.5 of the way from C_2 to Y_2: -3.94 -3.92 -3.71 -3.66 -3.59 -3.50 -3.32 -3.23 -2.89 -1.83 -1.80 -1.65 -1.33 -0.54 -0.18 0.27
0.5 of the way from Y_2 to Γ: -3.63 -3.46 -3.42 -3.14 -2.97 -2.78 -2.44 -2.17 -2.11 -1.74 -0.81 -0.70 -0.27 -0.13 0.37 0.45
0.5 of the way from Γ to M_2: -3.66 -3.44 -3.42 -3.16 -2.96 -2.79 -2.44 -2.17 -2.11 -1.74 -0.81 -0.70 -0.27 -0.13 0.37 0.45
0.5 of the way from M_2 to D: -3.94 -3.92 -3.71 -3.66 -3.59 -3.50 -3.32 -3.23 -2.89 -1.83 -1.80 -1.65 -1.33 -0.54 -0.19 0.27
0.5 of the way from D_2 to A: -3.62 -3.57 -3.35 -3.27 -3.12 -2.88 -2.65 -2.33 -2.25 -1.79 -1.09 -0.94 -0.76 -0.47 0.19 0.27
0.5 of the way from A to Γ: -3.48 -3.43 -3.43 -2.40 -2.27 -1.39 -1.39 -0.93 0.13 0.13 0.23 0.23 0.36 0.36 0.38 0.62
0.5 of the way from L_2 to Γ: -3.63 -3.46 -3.42 -3.14 -2.97 -2.78 -2.44 -2.17 -2.11 -1.74 -0.81 -0.70 -0.27 -0.14 0.37 0.45
0.5 of the way from Γ to V_2: -3.65 -3.44 -3.42 -3.16 -2.96 -2.78 -2.44 -2.17 -2.11 -1.74 -0.81 -0.70 -0.27 -0.14 0.37 0.45
The bands nearest the Fermi level, in eV from it, for the down spin:
Γ: -3.44 -3.43 -3.43 -2.38 -2.22 -1.39 -1.39 -0.93 0.13 0.13 0.22 0.22 0.36 0.36 0.40 0.62
C: -4.14 -3.99 -3.80 -3.71 -3.67 -3.65 -3.64 -3.00 -2.65 -2.65 -1.72 -1.63 -0.83 -0.82 -0.78 0.52
C_2: -4.14 -3.99 -3.80 -3.71 -3.67 -3.65 -3.64 -3.00 -2.65 -2.65 -1.72 -1.63 -0.83 -0.82 -0.78 0.52
Y_2: -3.98 -3.93 -3.71 -3.56 -3.49 -3.42 -3.36 -3.14 -2.60 -2.02 -1.98 -1.48 -0.71 -0.45 -0.16 0.37
M_2: -3.98 -3.93 -3.71 -3.56 -3.49 -3.42 -3.36 -3.14 -2.60 -2.02 -1.98 -1.48 -0.71 -0.45 -0.16 0.37
D: -4.14 -3.99 -3.80 -3.71 -3.67 -3.65 -3.64 -3.00 -2.65 -2.65 -1.72 -1.63 -0.83 -0.82 -0.78 0.52
D_2: -4.14 -3.99 -3.80 -3.71 -3.67 -3.65 -3.64 -3.00 -2.65 -2.65 -1.72 -1.63 -0.83 -0.82 -0.78 0.52
A: -3.50 -3.43 -3.43 -2.34 -2.26 -1.39 -1.39 -0.93 0.13 0.13 0.22 0.22 0.36 0.36 0.40 0.62
L_2: -3.98 -3.93 -3.71 -3.56 -3.49 -3.40 -3.36 -3.14 -2.61 -2.02 -1.98 -1.48 -0.71 -0.45 -0.16 0.37
V_2: -3.98 -3.93 -3.71 -3.56 -3.49 -3.40 -3.36 -3.14 -2.61 -2.02 -1.98 -1.48 -0.71 -0.45 -0.16 0.37
0.5 of the way from Γ to C: -3.62 -3.56 -3.36 -3.26 -3.10 -2.89 -2.63 -2.32 -2.25 -1.76 -1.09 -0.94 -0.77 0.07 0.19 0.27
0.5 of the way from C_2 to Y_2: -3.94 -3.85 -3.71 -3.66 -3.59 -3.50 -3.31 -3.22 -2.89 -1.83 -1.79 -1.65 -1.32 -0.54 -0.18 0.57
0.5 of the way from Y_2 to Γ: -3.63 -3.42 -3.40 -3.14 -2.97 -2.76 -2.44 -2.15 -2.11 -1.72 -0.81 -0.70 -0.28 0.37 0.41 0.45
0.5 of the way from Γ to M_2: -3.65 -3.42 -3.38 -3.16 -2.96 -2.76 -2.44 -2.15 -2.11 -1.72 -0.81 -0.70 -0.28 0.37 0.42 0.45
0.5 of the way from M_2 to D: -3.94 -3.85 -3.71 -3.66 -3.59 -3.50 -3.31 -3.22 -2.89 -1.83 -1.79 -1.66 -1.32 -0.54 -0.18 0.57
0.5 of the way from D_2 to A: -3.62 -3.57 -3.35 -3.27 -3.10 -2.88 -2.64 -2.31 -2.25 -1.76 -1.09 -0.94 -0.76 0.07 0.19 0.27
0.5 of the way from A to Γ: -3.46 -3.43 -3.43 -2.36 -2.23 -1.39 -1.39 -0.93 0.13 0.13 0.22 0.22 0.36 0.36 0.40 0.62
0.5 of the way from L_2 to Γ: -3.63 -3.42 -3.40 -3.14 -2.97 -2.75 -2.44 -2.15 -2.11 -1.72 -0.81 -0.70 -0.28 0.37 0.41 0.46
0.5 of the way from Γ to V_2: -3.65 -3.42 -3.38 -3.16 -2.96 -2.76 -2.44 -2.15 -2.11 -1.72 -0.81 -0.70 -0.28 0.37 0.41 0.45
The density of states per eV and atom, smeared by 0.1 eV, against the energy in eV from the Fermi level. An orbital's share counts only what lies in the atoms' spheres. Energies with no states are left out. Columns: total, H s, N p, Ti d, up, down.
-8.0: 0.10 0.02 0.00 0.00 0.05 0.05
-7.8: 0.11 0.03 0.01 0.01 0.06 0.06
-7.6: 0.10 0.02 0.01 0.01 0.05 0.05
-7.4: 0.16 0.04 0.01 0.01 0.08 0.08
-7.2: 0.14 0.03 0.01 0.01 0.07 0.07
-7.0: 0.20 0.04 0.02 0.01 0.10 0.10
-6.8: 0.17 0.03 0.02 0.01 0.09 0.08
-6.6: 0.30 0.04 0.05 0.03 0.16 0.13
-6.4: 0.35 0.04 0.07 0.04 0.17 0.18
-6.2: 0.41 0.05 0.08 0.04 0.20 0.21
-6.0: 0.30 0.04 0.06 0.03 0.15 0.15
-5.8: 0.32 0.04 0.06 0.03 0.15 0.16
-5.6: 0.34 0.05 0.06 0.04 0.17 0.17
-5.4: 0.41 0.07 0.07 0.05 0.20 0.20
-5.2: 0.35 0.05 0.07 0.04 0.18 0.18
-5.0: 0.25 0.03 0.06 0.03 0.13 0.13
-4.8: 0.29 0.03 0.08 0.03 0.14 0.15
-4.6: 0.34 0.03 0.10 0.04 0.17 0.17
-4.4: 0.36 0.02 0.12 0.06 0.19 0.17
-4.2: 0.51 0.03 0.18 0.08 0.25 0.26
-4.0: 0.45 0.03 0.16 0.07 0.22 0.23
-3.8: 0.41 0.03 0.15 0.06 0.20 0.21
-3.6: 0.58 0.04 0.22 0.07 0.29 0.29
-3.4: 0.51 0.05 0.17 0.06 0.26 0.25
-3.2: 0.33 0.04 0.09 0.02 0.16 0.17
-3.0: 0.28 0.03 0.09 0.02 0.14 0.14
-2.8: 0.27 0.04 0.08 0.01 0.14 0.13
-2.6: 0.22 0.03 0.07 0.01 0.11 0.11
-2.4: 0.12 0.01 0.05 0.01 0.06 0.06
-2.2: 0.10 0.01 0.04 0.01 0.05 0.05
-2.0: 0.13 0.00 0.05 0.02 0.07 0.06
-1.8: 0.28 0.01 0.09 0.05 0.15 0.14
-1.6: 0.24 0.01 0.08 0.04 0.12 0.13
-1.4: 0.17 0.01 0.04 0.05 0.09 0.09
-1.2: 0.15 0.00 0.02 0.06 0.07 0.07
-1.0: 0.13 0.00 0.03 0.04 0.06 0.06
-0.8: 0.11 0.00 0.03 0.03 0.05 0.05
-0.6: 0.16 0.00 0.03 0.06 0.08 0.08
-0.4: 0.18 0.00 0.02 0.09 0.10 0.08
-0.2: 0.19 0.00 0.03 0.09 0.11 0.07
0.0: 0.21 0.00 0.03 0.11 0.12 0.09
0.2: 0.25 0.00 0.02 0.14 0.13 0.12
0.4: 0.24 0.00 0.02 0.15 0.11 0.13
0.6: 0.26 0.00 0.01 0.18 0.14 0.13
0.8: 0.44 0.00 0.02 0.30 0.24 0.20
1.0: 0.45 0.00 0.02 0.32 0.24 0.21
1.2: 0.35 0.00 0.01 0.26 0.16 0.20
1.4: 0.44 0.00 0.02 0.32 0.22 0.23
1.6: 0.47 0.00 0.03 0.35 0.26 0.22
1.8: 0.50 0.00 0.02 0.39 0.25 0.26
2.0: 0.52 0.00 0.02 0.41 0.23 0.29
2.2: 0.49 0.00 0.02 0.40 0.21 0.28
2.4: 0.18 0.00 0.01 0.14 0.09 0.09
2.6: 0.15 0.00 0.00 0.09 0.07 0.07
2.8: 0.27 0.00 0.01 0.18 0.13 0.13
3.0: 0.41 0.01 0.01 0.25 0.21 0.20
3.2: 0.47 0.01 0.03 0.28 0.24 0.23
3.4: 0.43 0.00 0.04 0.27 0.23 0.20
3.6: 0.45 0.00 0.04 0.28 0.24 0.21
3.8: 0.37 0.01 0.04 0.22 0.20 0.17
4.0: 0.36 0.01 0.04 0.20 0.19 0.17
4.2: 0.38 0.01 0.04 0.21 0.17 0.21
4.4: 0.28 0.01 0.02 0.15 0.11 0.17
4.6: 0.23 0.01 0.01 0.12 0.10 0.13
4.8: 0.27 0.01 0.01 0.13 0.14 0.13
5.0: 0.30 0.01 0.01 0.13 0.14 0.15
5.2: 0.25 0.01 0.01 0.09 0.12 0.13
5.4: 0.30 0.02 0.02 0.10 0.15 0.15
5.6: 0.21 0.01 0.01 0.07 0.11 0.11
5.8: 0.19 0.01 0.01 0.06 0.10 0.09
6.0: 0.22 0.01 0.01 0.06 0.11 0.11
6.2: 0.16 0.01 0.00 0.05 0.08 0.08
6.4: 0.14 0.01 0.01 0.03 0.07 0.07
6.6: 0.12 0.01 0.01 0.01 0.06 0.05

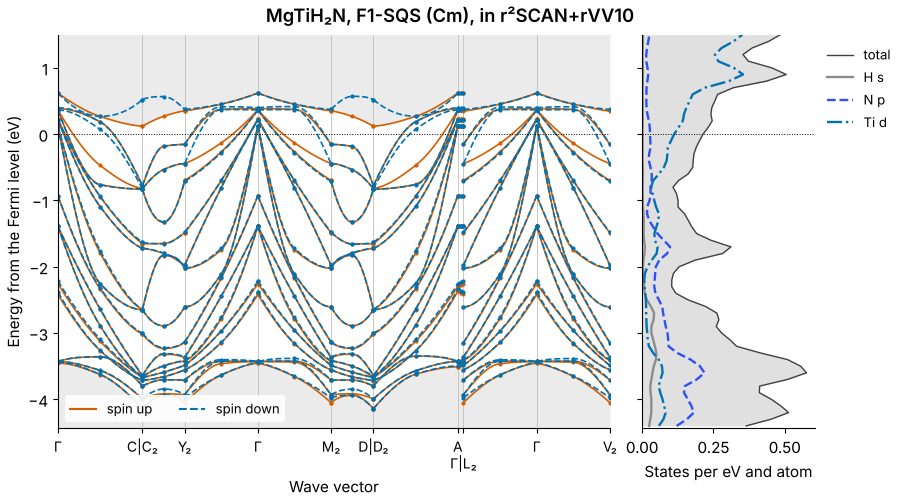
Bands and density of states of F1-SQS, in its cell of 30 atoms. It is a metal. Dots are calculated levels and lines join them in order of energy; only 16 bands round the Fermi level were kept for each spin, and any others lie in the grey areas.

F2-1, one ordering of polymorph F2, has 40 atoms in the cell that was calculated.
Its relaxation, from the learned potential's structure, with the volume in Å³/atom, the pressure in GPa, the largest force in eV/Å and the energy in meV/atom above the last step's:
9.008 +0.30 0.192 +0.20
8.886 +0.89 0.194 +0.41
9.001 -0.02 0.019 0.00
Relaxed:
R3m; a 3.017, b 3.017, c 137.041, α 90.0, β 90.0, γ 120.0
Mg 3a 0.000 0.000 0.727
Mg 3a 0.667 0.333 0.755
Mg 3a 0.667 0.333 0.810
Mg 3a 0.333 0.667 0.838
Mg 3a 0.333 0.667 0.894
Mg 3a 0.000 0.000 0.922
Mg 3a 0.000 0.000 0.979
Mg 3a 0.000 0.000 0.673
Ti 3a 0.667 0.333 0.709
Ti 3a 0.333 0.667 0.691
Ti 3a 0.333 0.667 0.792
Ti 3a 0.000 0.000 0.775
Ti 3a 0.000 0.000 0.876
Ti 3a 0.667 0.333 0.858
Ti 3a 0.667 0.333 0.959
Ti 3a 0.333 0.667 0.942
H 3a 0.000 0.000 0.999
H 3a 0.333 0.667 0.749
H 3a 0.667 0.333 0.734
H 3a 0.333 0.667 0.769
H 3a 0.000 0.000 0.761
H 3a 0.000 0.000 0.833
H 3a 0.333 0.667 0.817
H 3a 0.000 0.000 0.853
H 3a 0.667 0.333 0.845
H 3a 0.667 0.333 0.916
H 3a 0.000 0.000 0.901
H 3a 0.667 0.333 0.936
H 3a 0.333 0.667 0.928
H 3a 0.333 0.667 0.985
H 3a 0.333 0.667 0.965
H 3a 0.667 0.333 0.973
N 3a 0.667 0.333 0.683
N 3a 0.000 0.000 0.700
N 3a 0.333 0.667 0.718
N 3a 0.667 0.333 0.784
N 3a 0.000 0.000 0.801
N 3a 0.333 0.667 0.867
N 3a 0.667 0.333 0.884
N 3a 0.000 0.000 0.950
Mg has 6 H/N at 1.91–2.17 Å; Ti has 6 or 7 H/N at 1.85–2.13 Å; Ti–Ti contacts of 2.96–3.02 Å.
By those neighbours, the Mg polyhedra share edges with one another and form sheets; the Ti polyhedra share corners and edges with one another and form sheets. All the bonds between cations and anions together form sheets.

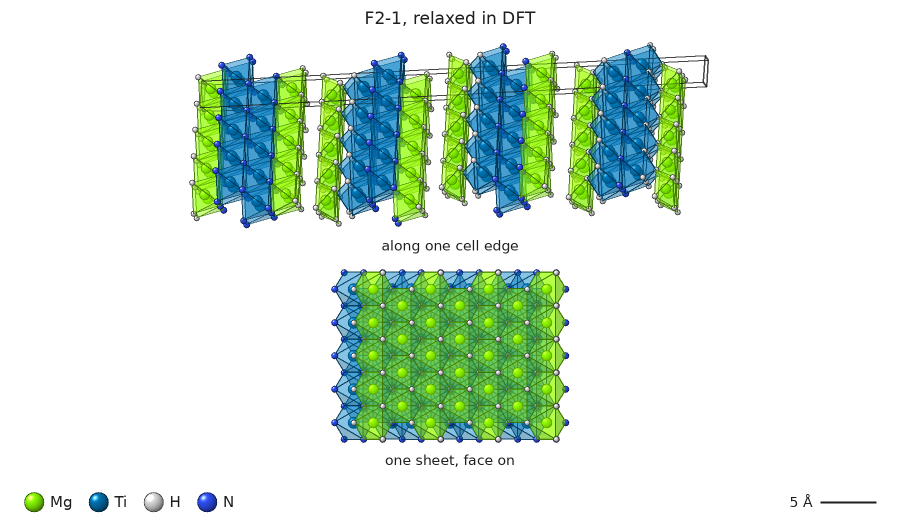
F2-1, relaxed in DFT, seen along one cell edge (above) and as one sheet, face on (below), with its smallest cell outlined. Polyhedra are drawn round Mg and Ti where four to nine neighbours enclose it.

Volume 9.00 Å³/atom. Energy +10.5 meV/atom above DFT's lowest, where the learned potential had +7.2 above its own lowest of these.
On the final k-mesh, 13×13×1, the largest force is 0.049 eV/Å.
It is a metal, with 0.128 states per eV and atom at the Fermi level (0.064 up and 0.064 down), whose weight in the atoms' spheres is 87% Ti d and 8% N p.
The net moment's size is 0.00 μB for the 40 atoms.
The relaxation and the bands in r²SCAN+rVV10 took 4005 s on 60 CPU cores (Intel(R) Xeon(R) Processor).
The density of states per eV and atom, smeared by 0.1 eV, against the energy in eV from the Fermi level. An orbital's share counts only what lies in the atoms' spheres. Energies with no states are left out. Columns: total, H s, N p, Ti d, up, down.
-8.0: 0.13 0.02 0.01 0.01 0.07 0.07
-7.8: 0.10 0.02 0.01 0.01 0.05 0.05
-7.6: 0.16 0.03 0.02 0.01 0.08 0.08
-7.4: 0.12 0.02 0.02 0.01 0.06 0.06
-7.2: 0.22 0.03 0.04 0.01 0.11 0.11
-7.0: 0.30 0.03 0.06 0.02 0.15 0.15
-6.8: 0.27 0.03 0.06 0.02 0.13 0.13
-6.6: 0.27 0.03 0.06 0.02 0.14 0.14
-6.4: 0.33 0.02 0.09 0.03 0.17 0.17
-6.2: 0.47 0.03 0.14 0.04 0.24 0.24
-6.0: 0.32 0.02 0.10 0.03 0.16 0.16
-5.8: 0.37 0.04 0.09 0.04 0.18 0.18
-5.6: 0.46 0.06 0.11 0.06 0.23 0.23
-5.4: 0.55 0.05 0.16 0.08 0.27 0.27
-5.2: 0.65 0.04 0.22 0.11 0.33 0.33
-5.0: 0.60 0.05 0.19 0.09 0.30 0.30
-4.8: 0.41 0.06 0.10 0.05 0.21 0.21
-4.6: 0.36 0.07 0.06 0.03 0.18 0.18
-4.4: 0.30 0.05 0.06 0.03 0.15 0.15
-4.2: 0.28 0.03 0.08 0.03 0.14 0.14
-4.0: 0.27 0.03 0.08 0.03 0.13 0.13
-3.8: 0.26 0.02 0.08 0.03 0.13 0.13
-3.6: 0.31 0.04 0.09 0.03 0.15 0.15
-3.4: 0.45 0.06 0.14 0.05 0.23 0.23
-3.2: 0.61 0.07 0.19 0.06 0.30 0.30
-3.0: 0.37 0.04 0.12 0.03 0.18 0.18
-2.8: 0.14 0.01 0.06 0.02 0.07 0.07
-2.6: 0.09 0.00 0.04 0.01 0.04 0.04
-2.4: 0.05 0.00 0.02 0.01 0.03 0.03
-2.2: 0.08 0.00 0.03 0.02 0.04 0.04
-2.0: 0.07 0.00 0.02 0.02 0.03 0.03
-1.8: 0.11 0.00 0.02 0.04 0.06 0.06
-1.6: 0.12 0.00 0.01 0.05 0.06 0.06
-1.4: 0.13 0.00 0.01 0.06 0.07 0.07
-1.2: 0.10 0.00 0.00 0.05 0.05 0.05
-1.0: 0.09 0.00 0.01 0.05 0.05 0.05
-0.8: 0.09 0.00 0.01 0.05 0.05 0.05
-0.6: 0.08 0.00 0.01 0.05 0.04 0.04
-0.4: 0.12 0.00 0.01 0.07 0.06 0.06
-0.2: 0.08 0.00 0.01 0.05 0.04 0.04
0.0: 0.14 0.00 0.01 0.09 0.07 0.07
0.2: 0.14 0.00 0.01 0.10 0.07 0.07
0.4: 0.14 0.00 0.01 0.09 0.07 0.07
0.6: 0.30 0.00 0.03 0.18 0.15 0.15
0.8: 0.25 0.00 0.02 0.16 0.13 0.13
1.0: 0.35 0.00 0.02 0.24 0.17 0.17
1.2: 0.38 0.00 0.02 0.26 0.19 0.19
1.4: 0.47 0.00 0.02 0.32 0.23 0.23
1.6: 0.56 0.00 0.03 0.39 0.28 0.28
1.8: 0.62 0.00 0.03 0.43 0.31 0.31
2.0: 0.68 0.00 0.04 0.49 0.34 0.34
2.2: 0.65 0.01 0.04 0.46 0.32 0.32
2.4: 0.54 0.01 0.03 0.39 0.27 0.27
2.6: 0.52 0.01 0.03 0.35 0.26 0.26
2.8: 0.32 0.01 0.02 0.18 0.16 0.16
3.0: 0.36 0.01 0.03 0.19 0.18 0.18
3.2: 0.34 0.00 0.02 0.18 0.17 0.17
3.4: 0.33 0.00 0.02 0.17 0.16 0.16
3.6: 0.27 0.00 0.02 0.15 0.14 0.14
3.8: 0.49 0.01 0.03 0.25 0.24 0.24
4.0: 0.51 0.01 0.03 0.26 0.26 0.26
4.2: 0.41 0.01 0.03 0.20 0.21 0.21
4.4: 0.39 0.01 0.04 0.18 0.20 0.20
4.6: 0.43 0.01 0.05 0.20 0.22 0.22
4.8: 0.42 0.01 0.04 0.16 0.21 0.21
5.0: 0.38 0.01 0.04 0.15 0.19 0.19
5.2: 0.34 0.01 0.03 0.13 0.17 0.17
5.4: 0.26 0.01 0.02 0.08 0.13 0.13

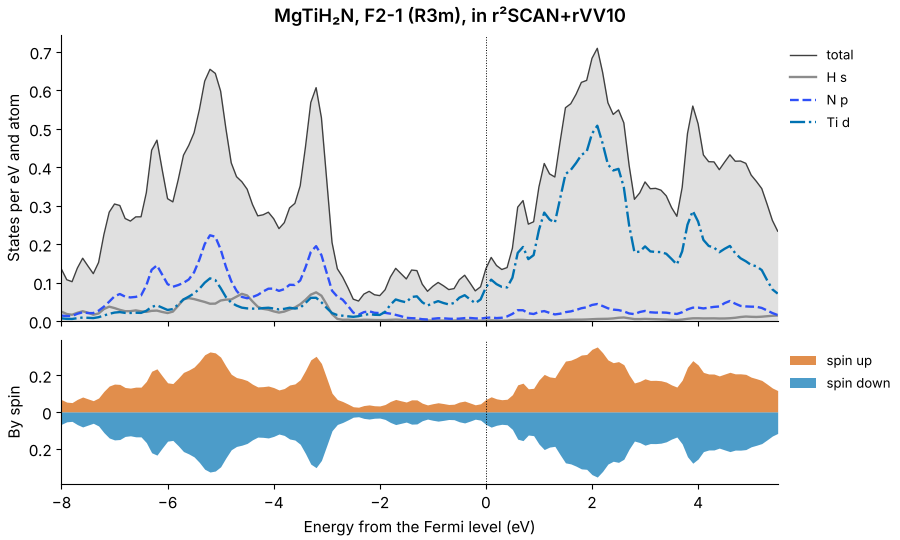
Density of states of F2-1, smeared by 0.1 eV. It is a metal. No bands along a path were calculated for this cell of 40 atoms.

S1, an ordered state, has 60 atoms in the cell that was calculated.
Its relaxation, from the learned potential's structure, with the volume in Å³/atom, the pressure in GPa, the largest force in eV/Å and the energy in meV/atom above the last step's:
8.870 +0.23 0.184 +0.30
8.770 +0.93 0.183 +0.51
8.870 -0.08 0.015 0.00
Relaxed:
Cc; a 9.059, b 5.231, c 22.662, α 90.0, β 97.7, γ 90.0
Mg 4a 0.320 0.417 0.734
Mg 4a 0.209 0.579 0.903
Mg 4a 0.986 0.583 0.234
Mg 4a 0.878 0.585 0.903
Mg 4a 0.661 0.583 0.258
Mg 4a 0.041 0.085 0.903
Ti 4a 0.079 0.416 0.012
Ti 4a 0.115 0.249 0.618
Ti 4a 0.745 0.417 0.012
Ti 4a 0.781 0.251 0.618
Ti 4a 0.413 0.417 0.012
Ti 4a 0.948 0.750 0.618
H 4a 0.126 0.578 0.651
H 4a 0.362 0.417 0.860
H 4a 0.142 0.227 0.701
H 4a 0.167 0.563 0.775
H 4a 0.028 0.583 0.360
H 4a 0.795 0.586 0.651
H 4a 0.797 0.262 0.701
H 4a 0.843 0.593 0.775
H 4a 0.693 0.583 0.355
H 4a 0.956 0.086 0.651
H 4a 0.987 0.762 0.701
H 4a 0.990 0.093 0.775
N 4a 0.894 0.251 0.960
N 4a 0.263 0.417 0.564
N 4a 0.063 0.249 0.460
N 4a 0.930 0.583 0.064
N 4a 0.228 0.752 0.460
N 4a 0.596 0.583 0.065
Mg has 6 or 7 H/N at 1.89–2.18 Å; Ti has 6 or 7 H/N at 1.87–2.13 Å; Ti–Ti contacts of 2.95–3.03 Å.
By those neighbours, the Mg polyhedra share corners and edges with one another and form sheets; the Ti polyhedra share corners and edges with one another and form sheets. All the bonds between cations and anions together form a three-dimensional network.

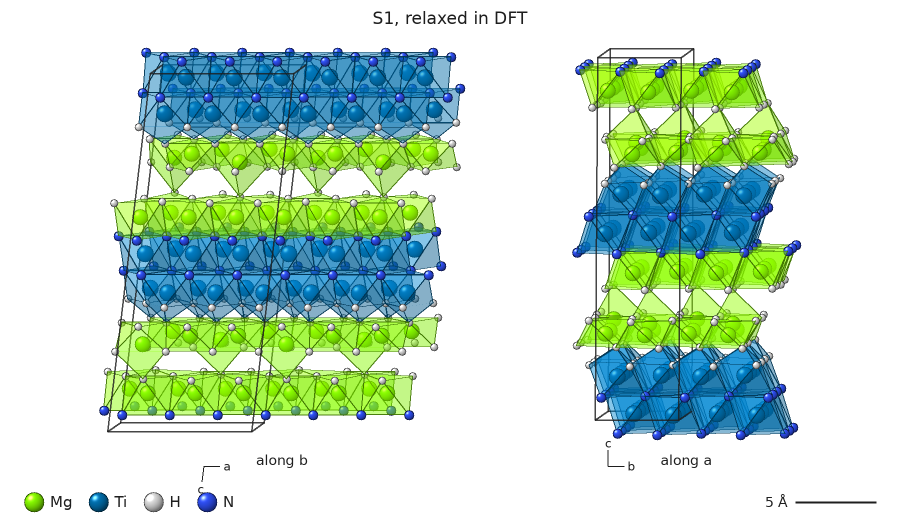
S1, relaxed in DFT, seen along b (left) and along a (right), with its conventional cell outlined. Polyhedra are drawn round Mg and Ti.

Volume 8.87 Å³/atom. Energy 0.0 meV/atom above DFT's lowest, where the learned potential had 0.0 above its own lowest of these.
On the final k-mesh, 7×7×2, the largest force is 0.022 eV/Å.
It is a metal, with 0.083 states per eV and atom at the Fermi level, whose weight in the atoms' spheres is 94% Ti d and 4% N p.
The relaxation and the bands in r²SCAN+rVV10 took 2476 s on 60 CPU cores (Intel(R) Xeon(R) Processor).
The bands nearest the Fermi level, in eV from it:
Γ: -2.55 -2.55 -2.06 -1.61 -1.49 -1.49 -1.20 -1.12 0.02 0.02 0.02 0.02 0.87 0.90 0.90 0.91
C: -3.22 -3.22 -3.21 -3.21 -1.47 -1.46 -1.44 -1.44 -1.35 -1.33 0.76 0.77 0.79 0.80 0.86 0.89
C_2: -3.22 -3.22 -3.21 -3.21 -1.47 -1.46 -1.44 -1.44 -1.35 -1.33 0.76 0.77 0.79 0.80 0.86 0.89
Y_2: -3.18 -3.14 -3.13 -3.08 -1.95 -1.89 -0.79 -0.78 -0.67 -0.67 0.37 0.37 0.39 0.40 0.52 0.61
M_2: -3.18 -3.18 -3.08 -3.08 -1.92 -1.92 -0.78 -0.78 -0.67 -0.67 0.37 0.37 0.40 0.40 0.56 0.56
D: -3.22 -3.22 -3.20 -3.20 -1.47 -1.47 -1.44 -1.44 -1.34 -1.34 0.76 0.76 0.79 0.79 0.88 0.88
D_2: -3.22 -3.22 -3.20 -3.20 -1.47 -1.47 -1.44 -1.44 -1.34 -1.34 0.76 0.76 0.79 0.79 0.88 0.88
A: -2.55 -2.55 -1.78 -1.78 -1.49 -1.49 -1.17 -1.17 0.02 0.02 0.02 0.02 0.90 0.90 0.91 0.91
L_2: -3.17 -3.16 -3.11 -3.09 -1.95 -1.89 -0.79 -0.78 -0.67 -0.66 0.35 0.37 0.40 0.40 0.53 0.61
V_2: -3.19 -3.15 -3.11 -3.06 -1.92 -1.92 -0.80 -0.78 -0.67 -0.66 0.36 0.37 0.39 0.40 0.56 0.57
0.2 of the way from Γ to C: -2.62 -2.62 -1.96 -1.63 -1.47 -1.47 -1.20 -1.16 -0.06 -0.03 0.06 0.06 0.71 0.72 0.74 0.75
0.4 of the way from Γ to C: -2.79 -2.79 -2.23 -1.99 -1.46 -1.45 -1.27 -1.26 -0.27 -0.21 0.20 0.20 0.59 0.62 0.62 0.63
0.6 of the way from Γ to C: -2.99 -2.99 -2.80 -2.59 -1.51 -1.50 -1.38 -1.37 -0.61 -0.56 0.50 0.50 0.63 0.64 0.67 0.68
0.8 of the way from Γ to C: -3.14 -3.14 -3.14 -3.00 -1.55 -1.53 -1.46 -1.44 -1.02 -0.99 0.68 0.71 0.73 0.76 0.91 0.91
0.2 of the way from C_2 to Y_2: -3.21 -3.20 -3.18 -3.15 -1.62 -1.57 -1.34 -1.32 -1.25 -1.24 0.68 0.74 0.80 0.81 0.88 0.90
0.4 of the way from C_2 to Y_2: -3.20 -3.16 -3.15 -3.10 -1.75 -1.71 -1.18 -1.17 -1.09 -1.08 0.60 0.68 0.75 0.76 0.82 0.84
0.6 of the way from C_2 to Y_2: -3.18 -3.14 -3.13 -3.08 -1.85 -1.82 -1.00 -0.99 -0.91 -0.90 0.53 0.60 0.60 0.60 0.67 0.69
0.8 of the way from C_2 to Y_2: -3.18 -3.14 -3.13 -3.08 -1.93 -1.87 -0.85 -0.84 -0.74 -0.73 0.44 0.44 0.45 0.47 0.55 0.62
0.2 of the way from Y_2 to Γ: -3.19 -3.06 -2.87 -2.82 -1.85 -1.80 -0.95 -0.95 -0.49 -0.47 0.25 0.27 0.47 0.47 0.54 0.61
0.4 of the way from Y_2 to Γ: -3.00 -2.99 -2.45 -2.32 -1.65 -1.61 -1.12 -1.12 -0.28 -0.24 0.14 0.14 0.54 0.54 0.57 0.60
0.6 of the way from Y_2 to Γ: -2.77 -2.76 -2.07 -1.85 -1.49 -1.47 -1.21 -1.20 -0.14 -0.09 0.07 0.08 0.60 0.62 0.62 0.63
0.8 of the way from Y_2 to Γ: -2.60 -2.60 -1.95 -1.62 -1.48 -1.47 -1.20 -1.15 -0.03 -0.01 0.04 0.04 0.73 0.76 0.77 0.78
0.2 of the way from Γ to M_2: -2.60 -2.60 -1.96 -1.62 -1.48 -1.47 -1.20 -1.15 -0.03 -0.01 0.04 0.04 0.73 0.75 0.76 0.79
0.4 of the way from Γ to M_2: -2.77 -2.76 -2.08 -1.84 -1.48 -1.48 -1.21 -1.20 -0.14 -0.09 0.07 0.08 0.60 0.61 0.62 0.64
0.6 of the way from Γ to M_2: -3.00 -2.99 -2.47 -2.31 -1.63 -1.62 -1.12 -1.12 -0.29 -0.24 0.14 0.14 0.54 0.55 0.58 0.59
0.8 of the way from Γ to M_2: -3.20 -3.03 -2.89 -2.81 -1.83 -1.82 -0.95 -0.95 -0.49 -0.46 0.25 0.27 0.46 0.49 0.57 0.58
0.2 of the way from M_2 to D: -3.18 -3.18 -3.08 -3.08 -1.90 -1.90 -0.85 -0.85 -0.74 -0.74 0.44 0.44 0.47 0.47 0.58 0.58
0.4 of the way from M_2 to D: -3.18 -3.18 -3.08 -3.08 -1.83 -1.83 -1.01 -1.01 -0.91 -0.91 0.57 0.57 0.61 0.61 0.69 0.69
0.6 of the way from M_2 to D: -3.19 -3.19 -3.11 -3.11 -1.72 -1.72 -1.19 -1.19 -1.10 -1.10 0.65 0.65 0.76 0.76 0.84 0.84
0.8 of the way from M_2 to D: -3.21 -3.21 -3.16 -3.16 -1.58 -1.58 -1.35 -1.35 -1.26 -1.26 0.72 0.72 0.80 0.80 0.89 0.89
0.2 of the way from D_2 to A: -3.13 -3.13 -3.05 -3.05 -1.54 -1.54 -1.45 -1.45 -0.99 -0.99 0.69 0.69 0.75 0.75 0.89 0.89
0.4 of the way from D_2 to A: -2.98 -2.98 -2.64 -2.64 -1.50 -1.50 -1.37 -1.37 -0.57 -0.57 0.48 0.48 0.63 0.63 0.67 0.67
0.6 of the way from D_2 to A: -2.78 -2.78 -2.08 -2.08 -1.46 -1.46 -1.26 -1.26 -0.23 -0.23 0.20 0.20 0.59 0.59 0.64 0.64
0.8 of the way from D_2 to A: -2.61 -2.61 -1.77 -1.77 -1.47 -1.47 -1.19 -1.19 -0.04 -0.04 0.06 0.06 0.70 0.70 0.76 0.76
0.2 of the way from A to Γ: -2.55 -2.55 -1.86 -1.72 -1.49 -1.49 -1.18 -1.15 0.02 0.02 0.02 0.02 0.90 0.90 0.91 0.91
0.4 of the way from A to Γ: -2.55 -2.55 -1.93 -1.67 -1.49 -1.49 -1.19 -1.14 0.02 0.02 0.02 0.02 0.90 0.90 0.90 0.91
0.6 of the way from A to Γ: -2.55 -2.55 -2.00 -1.64 -1.49 -1.49 -1.19 -1.13 0.02 0.02 0.02 0.02 0.89 0.90 0.90 0.91
0.8 of the way from A to Γ: -2.55 -2.55 -2.04 -1.61 -1.49 -1.49 -1.19 -1.12 0.02 0.02 0.02 0.02 0.88 0.90 0.90 0.91
0.2 of the way from L_2 to Γ: -3.19 -3.06 -2.87 -2.82 -1.85 -1.79 -0.95 -0.95 -0.49 -0.47 0.25 0.27 0.46 0.48 0.54 0.62
0.4 of the way from L_2 to Γ: -3.00 -2.99 -2.45 -2.32 -1.65 -1.61 -1.12 -1.12 -0.28 -0.24 0.14 0.14 0.53 0.54 0.58 0.61
0.6 of the way from L_2 to Γ: -2.77 -2.76 -2.07 -1.85 -1.49 -1.47 -1.21 -1.20 -0.14 -0.09 0.07 0.08 0.60 0.61 0.63 0.64
0.8 of the way from L_2 to Γ: -2.60 -2.60 -1.95 -1.62 -1.48 -1.47 -1.20 -1.15 -0.03 -0.01 0.04 0.04 0.73 0.75 0.77 0.78
0.2 of the way from Γ to V_2: -2.60 -2.60 -1.96 -1.62 -1.48 -1.47 -1.20 -1.15 -0.03 -0.01 0.04 0.04 0.74 0.75 0.76 0.79
0.4 of the way from Γ to V_2: -2.77 -2.76 -2.08 -1.84 -1.49 -1.48 -1.21 -1.20 -0.14 -0.09 0.07 0.08 0.60 0.61 0.62 0.64
0.6 of the way from Γ to V_2: -3.00 -2.99 -2.47 -2.31 -1.63 -1.62 -1.12 -1.12 -0.29 -0.23 0.13 0.14 0.53 0.54 0.59 0.60
0.8 of the way from Γ to V_2: -3.20 -3.03 -2.89 -2.81 -1.83 -1.82 -0.96 -0.95 -0.49 -0.46 0.25 0.27 0.46 0.48 0.57 0.58
The density of states per eV and atom, smeared by 0.1 eV, against the energy in eV from the Fermi level. An orbital's share counts only what lies in the atoms' spheres. Energies with no states are left out. Columns: total, H s, N p, Ti d.
-8.0: 0.16 0.03 0.02 0.01
-7.8: 0.15 0.02 0.02 0.01
-7.6: 0.16 0.02 0.02 0.01
-7.4: 0.11 0.02 0.02 0.01
-7.2: 0.25 0.03 0.05 0.02
-7.0: 0.30 0.03 0.06 0.02
-6.8: 0.33 0.03 0.07 0.03
-6.6: 0.27 0.02 0.07 0.02
-6.4: 0.35 0.02 0.10 0.03
-6.2: 0.49 0.03 0.15 0.04
-6.0: 0.29 0.02 0.09 0.03
-5.8: 0.32 0.03 0.09 0.04
-5.6: 0.52 0.06 0.13 0.07
-5.4: 0.65 0.07 0.18 0.10
-5.2: 0.76 0.05 0.27 0.13
-5.0: 0.47 0.05 0.13 0.06
-4.8: 0.30 0.06 0.05 0.03
-4.6: 0.33 0.06 0.06 0.03
-4.4: 0.27 0.03 0.07 0.03
-4.2: 0.28 0.03 0.09 0.03
-4.0: 0.28 0.03 0.09 0.03
-3.8: 0.28 0.03 0.09 0.03
-3.6: 0.38 0.05 0.11 0.03
-3.4: 0.47 0.06 0.15 0.04
-3.2: 0.58 0.07 0.19 0.06
-3.0: 0.26 0.03 0.09 0.04
-2.8: 0.13 0.01 0.05 0.02
-2.6: 0.06 0.00 0.03 0.01
-2.4: 0.03 0.00 0.01 0.00
-2.2: 0.04 0.00 0.02 0.01
-2.0: 0.04 0.00 0.01 0.01
-1.8: 0.11 0.00 0.02 0.04
-1.6: 0.17 0.00 0.02 0.08
-1.4: 0.14 0.00 0.01 0.07
-1.2: 0.19 0.00 0.01 0.09
-1.0: 0.12 0.00 0.01 0.06
-0.8: 0.05 0.00 0.00 0.03
-0.6: 0.09 0.00 0.01 0.05
-0.4: 0.04 0.00 0.00 0.03
-0.2: 0.07 0.00 0.00 0.05
0.0: 0.09 0.00 0.00 0.06
0.2: 0.09 0.00 0.00 0.07
0.4: 0.15 0.00 0.01 0.10
0.6: 0.46 0.01 0.04 0.27
0.8: 0.23 0.00 0.02 0.14
1.0: 0.38 0.00 0.02 0.26
1.2: 0.36 0.00 0.02 0.24
1.4: 0.47 0.00 0.02 0.32
1.6: 0.60 0.00 0.03 0.43
1.8: 0.76 0.00 0.04 0.53
2.0: 0.66 0.00 0.04 0.48
2.2: 0.63 0.00 0.04 0.44
2.4: 0.48 0.01 0.03 0.33
2.6: 0.58 0.01 0.03 0.39
2.8: 0.32 0.01 0.02 0.18
3.0: 0.25 0.00 0.01 0.12
3.2: 0.32 0.01 0.02 0.16
3.4: 0.24 0.00 0.02 0.13
3.6: 0.26 0.00 0.01 0.13
3.8: 0.54 0.01 0.03 0.28
4.0: 0.51 0.01 0.03 0.26
4.2: 0.38 0.01 0.03 0.19
4.4: 0.43 0.01 0.06 0.22
4.6: 0.60 0.01 0.08 0.29
4.8: 0.30 0.01 0.03 0.11
5.0: 0.35 0.01 0.03 0.12
5.2: 0.26 0.01 0.02 0.10
5.4: 0.24 0.01 0.02 0.06
5.6: 0.31 0.02 0.02 0.07
5.8: 0.16 0.01 0.01 0.04
6.0: 0.12 0.01 0.01 0.02
6.2: 0.14 0.01 0.01 0.02
6.4: 0.24 0.01 0.01 0.03
6.6: 0.30 0.02 0.01 0.04
6.8: 0.16 0.01 0.01 0.03
7.0: 0.12 0.01 0.01 0.02
7.2: 0.24 0.01 0.01 0.03
7.4: 0.23 0.01 0.01 0.02
7.6: 0.25 0.01 0.01 0.02
7.8: 0.25 0.01 0.01 0.02
8.0: 0.23 0.01 0.01 0.01
8.2: 0.22 0.01 0.01 0.01
8.4: 0.19 0.01 0.01 0.01
8.6: 0.21 0.01 0.01 0.01
8.8: 0.19 0.01 0.01 0.01
9.0: 0.17 0.01 0.01 0.01
9.2: 0.26 0.01 0.01 0.01
9.4: 0.27 0.01 0.02 0.01
9.6: 0.23 0.01 0.02 0.01
9.8: 0.19 0.01 0.01 0.01
10.0: 0.29 0.01 0.02 0.01
10.2: 0.27 0.01 0.02 0.01
10.4: 0.32 0.01 0.02 0.01
10.6: 0.33 0.01 0.02 0.01
10.8: 0.26 0.01 0.02 0.01
11.0: 0.25 0.01 0.02 0.01
11.2: 0.29 0.01 0.03 0.02
11.4: 0.22 0.01 0.01 0.01
11.6: 0.19 0.01 0.01 0.01
11.8: 0.25 0.01 0.02 0.01
12.0: 0.30 0.01 0.03 0.02
12.2: 0.35 0.01 0.03 0.02
12.4: 0.34 0.01 0.03 0.02
12.6: 0.39 0.02 0.03 0.03
12.8: 0.38 0.01 0.03 0.03
13.0: 0.35 0.01 0.03 0.03
13.2: 0.33 0.01 0.02 0.03

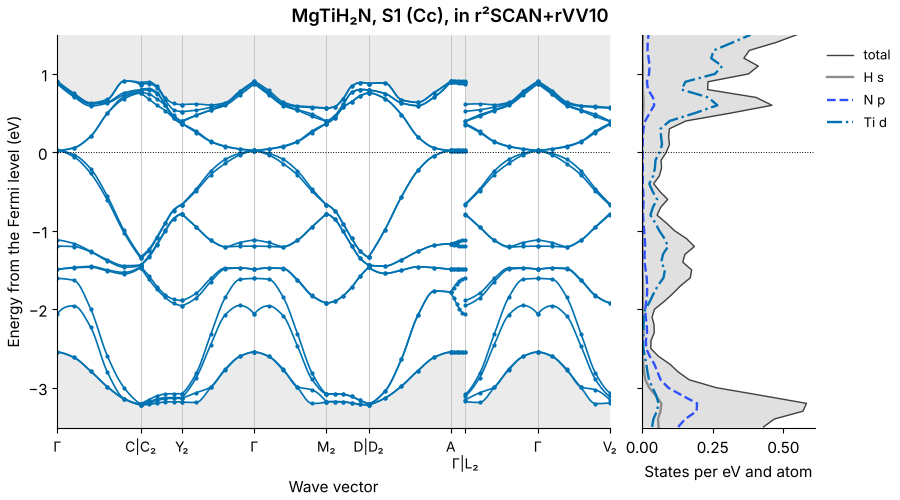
Bands and density of states of S1, in its cell of 60 atoms. It is a metal. Dots are calculated levels and lines join them in order of energy; only 16 bands round the Fermi level were kept, and any others lie in the grey areas.

S2, an ordered state of polymorph S1, has 20 atoms in the cell that was calculated.
Its relaxation, from the learned potential's structure, with the volume in Å³/atom, the pressure in GPa, the largest force in eV/Å and the energy in meV/atom above the last step's:
8.904 +0.33 0.134 +0.35
8.739 +1.19 0.147 +0.43
8.832 +0.04 0.019 0.00
Relaxed:
P63mc; a 3.022, b 3.022, c 22.336, α 90.0, β 90.0, γ 120.0
Mg 2b 0.333 0.667 0.740
Mg 2b 0.667 0.333 0.901
Ti 2b 0.333 0.667 0.011
Ti 2a 0.000 0.000 0.618
H 2b 0.667 0.333 0.651
H 2b 0.333 0.667 0.856
H 2a 0.000 0.000 0.701
H 2b 0.667 0.333 0.774
N 2a 0.000 0.000 0.958
N 2b 0.333 0.667 0.563
Mg has 6 H/N at 1.90–2.17 Å; Ti has 6 or 7 H/N at 1.85–2.13 Å; Ti–Ti contacts of 2.96–3.02 Å.
By those neighbours, the Mg polyhedra share edges with one another and form sheets; the Ti polyhedra share corners and edges with one another and form sheets. All the bonds between cations and anions together form sheets.

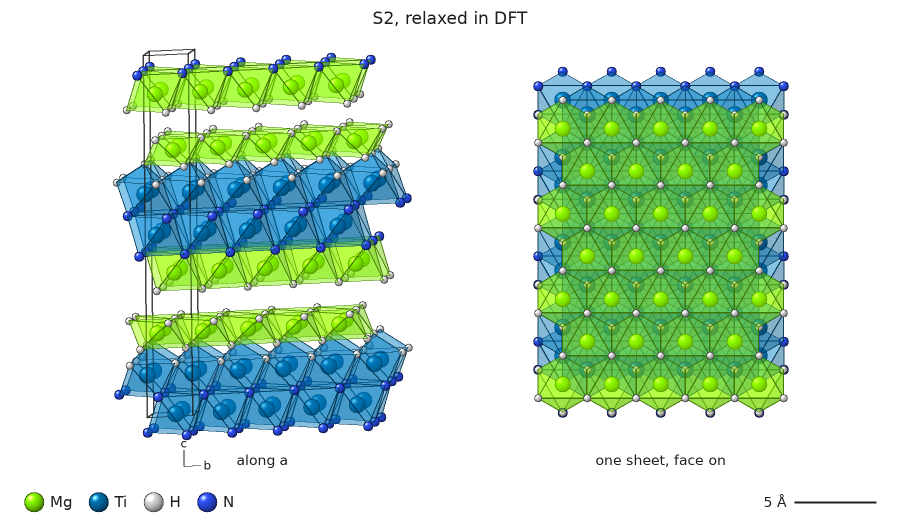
S2, relaxed in DFT, seen along a (left) and as one sheet, face on (right), with its conventional cell outlined. Polyhedra are drawn round Mg and Ti.

Volume 8.83 Å³/atom. Energy +0.4 meV/atom above DFT's lowest, where the learned potential had +0.1 above its own lowest of these.
On the final k-mesh, 13×13×2, the largest force is 0.031 eV/Å.
It is a metal, with 0.080 states per eV and atom at the Fermi level, whose weight in the atoms' spheres is 94% Ti d and 4% N p.
The relaxation and the bands in r²SCAN+rVV10 took 1084 s on 16 CPU cores (AMD EPYC).
The bands nearest the Fermi level, in eV from it:
Γ: -4.28 -3.15 -2.53 -2.53 -2.53 -2.53 -1.99 -1.44 0.02 0.02 0.02 0.02 0.90 1.11 1.23 1.23
M: -5.22 -4.99 -4.29 -4.21 -3.56 -3.53 -3.23 -3.23 -1.95 -1.88 0.49 0.59 1.48 1.51 1.69 1.69
K: -5.08 -5.08 -4.78 -4.78 -4.26 -4.26 -3.26 -3.26 -1.42 -1.42 0.89 0.89 1.19 1.35 1.57 1.57
A: -3.65 -3.65 -2.53 -2.53 -2.53 -2.53 -1.67 -1.67 0.02 0.02 0.02 0.02 1.00 1.00 1.23 1.23
L: -5.09 -5.09 -4.25 -4.25 -3.55 -3.55 -3.23 -3.23 -1.92 -1.92 0.54 0.54 1.49 1.49 1.69 1.69
H: -5.08 -5.08 -4.78 -4.78 -4.26 -4.26 -3.26 -3.26 -1.42 -1.42 0.89 0.89 1.26 1.26 1.57 1.57
0.5 of the way from Γ to M: -4.63 -3.89 -3.82 -3.27 -3.10 -3.10 -3.04 -2.92 -0.91 -0.88 0.79 0.79 0.97 1.00 1.49 1.49
0.5 of the way from M to K: -5.06 -4.87 -4.75 -4.65 -3.88 -3.81 -3.37 -3.31 -1.56 -1.52 0.58 0.59 1.34 1.43 1.79 1.80
0.5 of the way from K to Γ: -4.62 -4.20 -3.91 -3.85 -3.30 -3.27 -3.15 -3.07 -0.74 -0.73 0.39 0.39 1.07 1.07 1.70 1.70
0.5 of the way from Γ to A: -4.04 -3.30 -2.53 -2.53 -2.53 -2.53 -1.88 -1.51 0.02 0.02 0.02 0.02 0.93 1.08 1.23 1.23
0.5 of the way from A to L: -4.31 -4.31 -3.46 -3.46 -3.10 -3.10 -2.97 -2.97 -0.90 -0.90 0.79 0.79 0.98 0.98 1.49 1.49
0.5 of the way from L to H: -4.97 -4.97 -4.68 -4.68 -3.85 -3.85 -3.34 -3.34 -1.54 -1.54 0.59 0.59 1.38 1.38 1.81 1.81
0.5 of the way from H to A: -4.40 -4.40 -3.87 -3.87 -3.28 -3.28 -3.11 -3.11 -0.73 -0.73 0.39 0.39 1.07 1.07 1.70 1.70
0.5 of the way from L to M: -5.18 -5.02 -4.28 -4.22 -3.56 -3.54 -3.23 -3.23 -1.94 -1.89 0.50 0.57 1.49 1.50 1.69 1.69
0.5 of the way from H to K: -5.08 -5.08 -4.78 -4.78 -4.26 -4.26 -3.26 -3.26 -1.42 -1.42 0.89 0.89 1.21 1.32 1.57 1.57
The density of states per eV and atom, smeared by 0.1 eV, against the energy in eV from the Fermi level. An orbital's share counts only what lies in the atoms' spheres. Energies with no states are left out. Columns: total, H s, N p, Ti d.
-8.0: 0.16 0.03 0.02 0.01
-7.8: 0.12 0.02 0.02 0.01
-7.6: 0.14 0.02 0.02 0.01
-7.4: 0.15 0.02 0.02 0.01
-7.2: 0.23 0.03 0.05 0.02
-7.0: 0.33 0.04 0.07 0.02
-6.8: 0.29 0.03 0.07 0.02
-6.6: 0.25 0.02 0.06 0.02
-6.4: 0.34 0.02 0.10 0.03
-6.2: 0.48 0.03 0.15 0.04
-6.0: 0.29 0.02 0.09 0.03
-5.8: 0.39 0.04 0.10 0.05
-5.6: 0.51 0.07 0.12 0.07
-5.4: 0.61 0.06 0.18 0.09
-5.2: 0.75 0.05 0.26 0.13
-5.0: 0.55 0.07 0.15 0.07
-4.8: 0.32 0.07 0.05 0.03
-4.6: 0.25 0.04 0.05 0.03
-4.4: 0.27 0.03 0.07 0.03
-4.2: 0.27 0.02 0.08 0.03
-4.0: 0.26 0.02 0.09 0.03
-3.8: 0.27 0.03 0.09 0.03
-3.6: 0.30 0.04 0.09 0.03
-3.4: 0.52 0.07 0.16 0.04
-3.2: 0.63 0.07 0.21 0.06
-3.0: 0.26 0.02 0.09 0.04
-2.8: 0.12 0.01 0.05 0.02
-2.6: 0.09 0.00 0.04 0.01
-2.4: 0.02 0.00 0.01 0.00
-2.2: 0.03 0.00 0.01 0.00
-2.0: 0.05 0.00 0.02 0.01
-1.8: 0.11 0.00 0.02 0.04
-1.6: 0.15 0.00 0.02 0.06
-1.4: 0.24 0.00 0.01 0.11
-1.2: 0.12 0.00 0.01 0.06
-1.0: 0.11 0.00 0.01 0.06
-0.8: 0.07 0.00 0.00 0.04
-0.6: 0.05 0.00 0.00 0.03
-0.4: 0.07 0.00 0.00 0.04
-0.2: 0.05 0.00 0.00 0.04
0.0: 0.08 0.00 0.00 0.06
0.2: 0.10 0.00 0.00 0.07
0.4: 0.15 0.00 0.01 0.09
0.6: 0.48 0.01 0.04 0.28
0.8: 0.24 0.00 0.02 0.15
1.0: 0.34 0.00 0.02 0.23
1.2: 0.39 0.00 0.02 0.27
1.4: 0.46 0.00 0.02 0.31
1.6: 0.59 0.00 0.03 0.42
1.8: 0.79 0.00 0.05 0.55
2.0: 0.67 0.00 0.04 0.49
2.2: 0.59 0.00 0.04 0.41
2.4: 0.47 0.01 0.03 0.32
2.6: 0.57 0.01 0.03 0.38
2.8: 0.31 0.01 0.02 0.18
3.0: 0.28 0.01 0.01 0.14
3.2: 0.30 0.00 0.02 0.15
3.4: 0.26 0.00 0.02 0.14
3.6: 0.24 0.00 0.01 0.12
3.8: 0.56 0.01 0.03 0.29
4.0: 0.50 0.01 0.03 0.26
4.2: 0.36 0.01 0.03 0.18
4.4: 0.47 0.01 0.06 0.22
4.6: 0.60 0.01 0.08 0.28
4.8: 0.31 0.01 0.03 0.11
5.0: 0.32 0.01 0.03 0.11
5.2: 0.29 0.01 0.02 0.10
5.4: 0.20 0.01 0.01 0.06

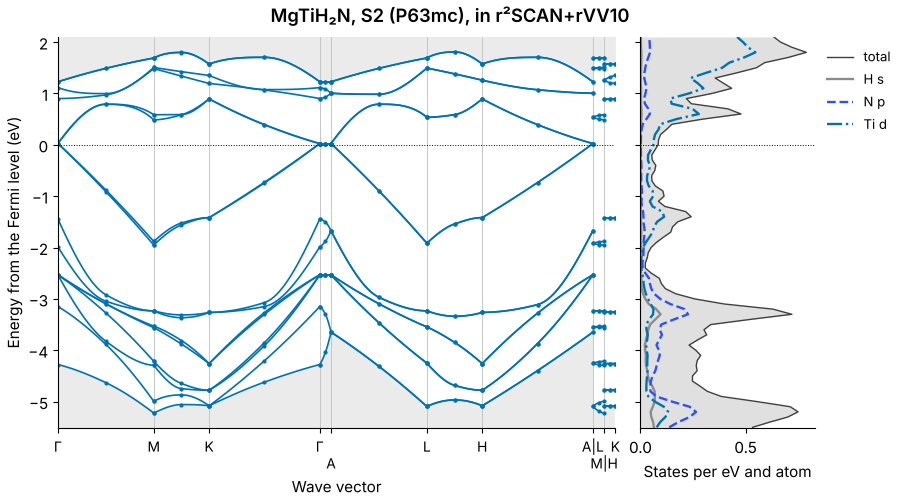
Bands and density of states of S2, in its cell of 20 atoms. It is a metal. Dots are calculated levels and lines join them in order of energy; only 16 bands round the Fermi level were kept, and any others lie in the grey areas.

S220, an ordered state, has 20 atoms in the cell that was calculated.
Its relaxation, from the learned potential's structure, with the volume in Å³/atom, the pressure in GPa, the largest force in eV/Å and the energy in meV/atom above the last step's:
8.662 +0.12 0.261 +0.41
8.490 +1.81 0.235 +0.82
8.613 +0.11 0.024 +0.03
8.584 +0.10 0.016 0.00
Relaxed:
P3m1; a 3.035, b 3.035, c 21.519, α 90.0, β 90.0, γ 120.0
Mg 1a 0.000 0.000 0.876
Mg 1b 0.333 0.667 0.617
Mg 1c 0.667 0.333 0.265
Mg 1b 0.333 0.667 0.102
Ti 1c 0.667 0.333 0.747
Ti 1c 0.667 0.333 0.504
Ti 1c 0.667 0.333 0.989
Ti 1a 0.000 0.000 0.394
H 1c 0.667 0.333 0.834
H 1c 0.667 0.333 0.659
H 1a 0.000 0.000 0.776
H 1b 0.333 0.667 0.717
H 1c 0.667 0.333 0.360
H 1c 0.667 0.333 0.149
H 1a 0.000 0.000 0.307
H 1b 0.333 0.667 0.230
N 1a 0.000 0.000 0.558
N 1b 0.333 0.667 0.935
N 1a 0.000 0.000 0.043
N 1b 0.333 0.667 0.449
Mg has 6 or 7 H/N at 1.90–2.17 Å (uncounted ones from 2.15); Ti has 6 to 8 H/N at 1.86–2.12 Å; Ti–Ti contacts of 2.95–3.04 Å.
By those neighbours, the Mg polyhedra share edges with one another and form sheets; the Ti polyhedra share corners and edges with one another and form sheets. All the bonds between cations and anions together form sheets.

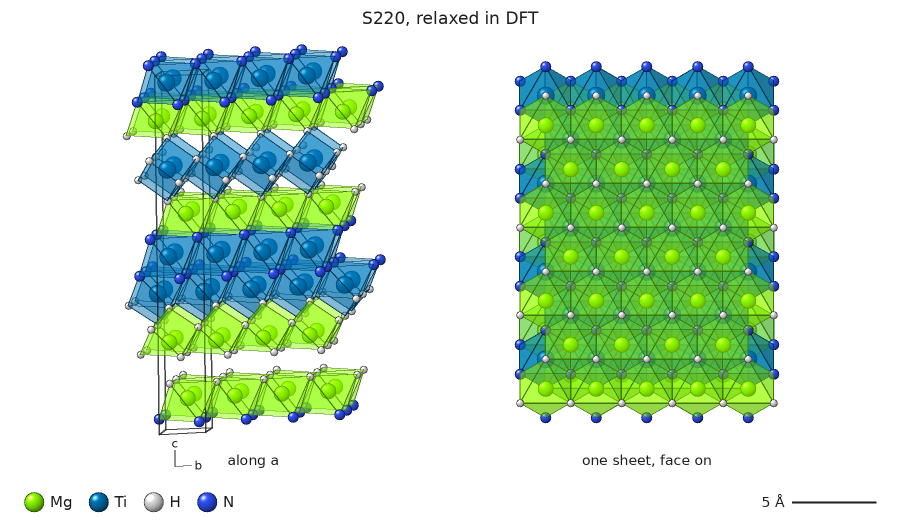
S220, relaxed in DFT, seen along a (left) and as one sheet, face on (right), with its conventional cell outlined. Polyhedra are drawn round Mg and Ti.

Volume 8.58 Å³/atom. Energy +24.2 meV/atom above DFT's lowest, where the learned potential had +22.7 above its own lowest of these.
On the final k-mesh, 13×13×2, the largest force is 0.033 eV/Å.
It is a metal, with 0.139 states per eV and atom at the Fermi level, whose weight in the atoms' spheres is 89% Ti d and 6% N p.
The relaxation and the bands in r²SCAN+rVV10 took 1381 s on 16 CPU cores (AMD EPYC).
The bands nearest the Fermi level, in eV from it:
Γ: -4.02 -2.54 -2.54 -2.42 -1.89 -1.44 -1.44 -0.20 0.01 0.01 0.26 0.26 0.65 0.65 0.94 1.26
M: -4.50 -4.24 -4.22 -3.86 -3.61 -3.45 -3.23 -2.64 -2.02 -1.62 -0.26 0.62 1.23 1.30 1.68 2.00
K: -5.20 -5.13 -4.23 -4.17 -4.14 -4.06 -3.63 -3.10 -0.97 -0.76 -0.76 0.81 1.24 1.30 1.64 1.70
A: -3.78 -2.63 -2.54 -2.54 -1.73 -1.44 -1.44 -0.25 0.01 0.01 0.26 0.26 0.65 0.65 1.00 1.26
L: -4.55 -4.24 -4.17 -3.90 -3.58 -3.46 -3.23 -2.64 -2.01 -1.63 -0.26 0.62 1.23 1.30 1.68 2.00
H: -5.20 -5.13 -4.23 -4.17 -4.14 -4.07 -3.63 -3.10 -0.97 -0.76 -0.76 0.81 1.24 1.30 1.65 1.68
0.5 of the way from Γ to M: -4.07 -3.99 -3.60 -3.14 -3.08 -2.98 -2.48 -2.23 -0.87 -0.16 0.41 0.75 1.03 1.27 1.50 1.61
0.5 of the way from M to K: -4.85 -4.71 -4.11 -3.88 -3.78 -3.66 -3.54 -3.30 -1.57 -1.28 0.36 0.57 0.70 1.47 1.59 1.92
0.5 of the way from K to Γ: -4.22 -4.00 -3.79 -3.50 -3.24 -3.18 -3.10 -2.39 -0.69 -0.27 0.36 0.91 1.08 1.14 1.29 1.66
0.5 of the way from Γ to A: -3.90 -2.54 -2.54 -2.53 -1.80 -1.44 -1.44 -0.22 0.01 0.01 0.26 0.26 0.65 0.65 0.97 1.26
0.5 of the way from A to L: -4.18 -4.07 -3.44 -3.24 -3.08 -2.97 -2.48 -2.22 -0.87 -0.16 0.41 0.75 1.03 1.27 1.50 1.61
0.5 of the way from L to H: -4.90 -4.68 -4.11 -3.87 -3.78 -3.66 -3.54 -3.30 -1.57 -1.29 0.39 0.54 0.72 1.47 1.59 1.93
0.5 of the way from H to A: -4.38 -3.99 -3.78 -3.46 -3.25 -3.18 -3.11 -2.38 -0.69 -0.27 0.37 0.91 1.09 1.15 1.29 1.66
0.5 of the way from L to M: -4.53 -4.24 -4.20 -3.88 -3.60 -3.45 -3.23 -2.64 -2.01 -1.63 -0.26 0.62 1.23 1.30 1.68 2.00
0.5 of the way from H to K: -5.20 -5.13 -4.23 -4.17 -4.14 -4.06 -3.63 -3.10 -0.97 -0.76 -0.76 0.81 1.24 1.30 1.65 1.69
The density of states per eV and atom, smeared by 0.1 eV, against the energy in eV from the Fermi level. An orbital's share counts only what lies in the atoms' spheres. Energies with no states are left out. Columns: total, H s, N p, Ti d.
-8.0: 0.14 0.03 0.01 0.01
-7.8: 0.10 0.02 0.01 0.00
-7.6: 0.18 0.04 0.02 0.01
-7.4: 0.14 0.03 0.02 0.01
-7.2: 0.20 0.03 0.03 0.01
-7.0: 0.26 0.04 0.04 0.02
-6.8: 0.23 0.03 0.04 0.02
-6.6: 0.30 0.04 0.06 0.02
-6.4: 0.32 0.04 0.07 0.03
-6.2: 0.37 0.04 0.08 0.03
-6.0: 0.44 0.05 0.10 0.05
-5.8: 0.42 0.06 0.10 0.05
-5.6: 0.41 0.04 0.11 0.05
-5.4: 0.48 0.05 0.13 0.06
-5.2: 0.53 0.04 0.17 0.08
-5.0: 0.35 0.04 0.10 0.05
-4.8: 0.28 0.04 0.06 0.03
-4.6: 0.30 0.04 0.07 0.04
-4.4: 0.34 0.04 0.10 0.05
-4.2: 0.44 0.03 0.16 0.08
-4.0: 0.38 0.03 0.13 0.06
-3.8: 0.35 0.03 0.11 0.04
-3.6: 0.43 0.04 0.14 0.04
-3.4: 0.47 0.05 0.16 0.04
-3.2: 0.44 0.04 0.16 0.04
-3.0: 0.26 0.02 0.11 0.03
-2.8: 0.19 0.01 0.08 0.02
-2.6: 0.17 0.01 0.08 0.02
-2.4: 0.11 0.01 0.05 0.01
-2.2: 0.07 0.01 0.03 0.01
-2.0: 0.11 0.00 0.04 0.02
-1.8: 0.09 0.01 0.02 0.02
-1.6: 0.13 0.00 0.02 0.05
-1.4: 0.12 0.00 0.01 0.05
-1.2: 0.16 0.00 0.01 0.08
-1.0: 0.19 0.01 0.01 0.09
-0.8: 0.09 0.00 0.00 0.05
-0.6: 0.08 0.00 0.00 0.04
-0.4: 0.08 0.00 0.00 0.04
-0.2: 0.09 0.00 0.00 0.05
0.0: 0.16 0.00 0.01 0.09
0.2: 0.15 0.00 0.01 0.09
0.4: 0.19 0.00 0.01 0.12
0.6: 0.39 0.00 0.03 0.24
0.8: 0.35 0.00 0.03 0.22
1.0: 0.34 0.00 0.02 0.24
1.2: 0.40 0.00 0.02 0.28
1.4: 0.40 0.00 0.02 0.28
1.6: 0.58 0.00 0.03 0.42
1.8: 0.59 0.00 0.03 0.43
2.0: 0.65 0.00 0.04 0.49
2.2: 0.56 0.00 0.03 0.42
2.4: 0.34 0.01 0.02 0.25
2.6: 0.37 0.01 0.02 0.26
2.8: 0.56 0.01 0.02 0.36
3.0: 0.32 0.01 0.02 0.20
3.2: 0.15 0.00 0.01 0.08
3.4: 0.22 0.00 0.01 0.12
3.6: 0.33 0.00 0.02 0.18
3.8: 0.44 0.01 0.03 0.25
4.0: 0.50 0.01 0.05 0.28
4.2: 0.49 0.01 0.05 0.27
4.4: 0.29 0.01 0.03 0.15
4.6: 0.43 0.01 0.05 0.21
4.8: 0.31 0.01 0.02 0.14
5.0: 0.31 0.01 0.03 0.13
5.2: 0.29 0.01 0.03 0.09
5.4: 0.22 0.01 0.02 0.06
5.6: 0.29 0.01 0.02 0.06
5.8: 0.26 0.01 0.02 0.05
6.0: 0.14 0.01 0.01 0.03
6.2: 0.13 0.01 0.01 0.02

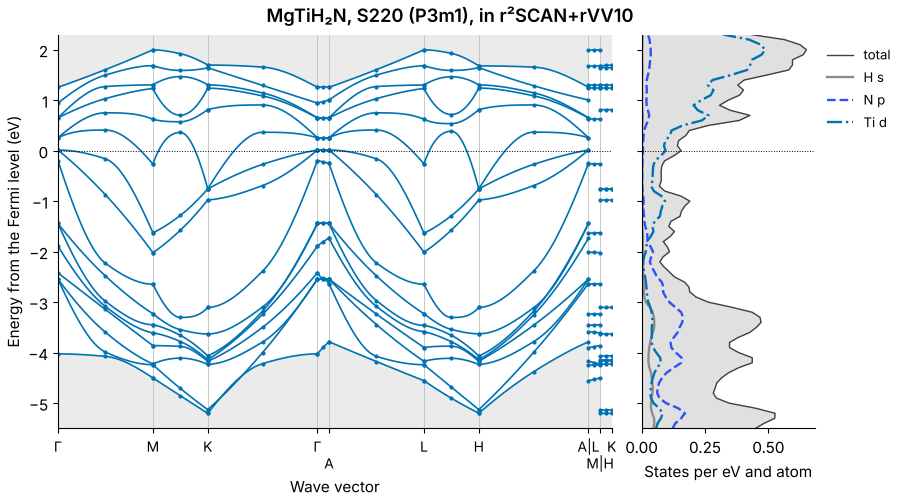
Bands and density of states of S220, in its cell of 20 atoms. It is a metal. Dots are calculated levels and lines join them in order of energy; only 16 bands round the Fermi level were kept, and any others lie in the grey areas.

S505, an ordered state, has 20 atoms in the cell that was calculated.
Its relaxation, from the learned potential's structure, with the volume in Å³/atom, the pressure in GPa, the largest force in eV/Å and the energy in meV/atom above the last step's:
9.207 +0.09 0.139 +0.25
9.024 +1.32 0.131 +0.66
9.176 +0.02 0.042 +0.01
9.168 -0.01 0.016 0.00
Relaxed:
P3m1; a 3.016, b 3.016, c 23.278, α 90.0, β 90.0, γ 120.0
Mg 1c 0.667 0.333 0.871
Mg 1a 0.000 0.000 0.254
Mg 1b 0.333 0.667 0.081
Mg 1c 0.667 0.333 0.424
Ti 1a 0.000 0.000 0.749
Ti 1a 0.000 0.000 0.975
Ti 1b 0.333 0.667 0.633
Ti 1a 0.000 0.000 0.531
H 1c 0.667 0.333 0.723
H 1b 0.333 0.667 0.778
H 1a 0.000 0.000 0.667
H 1a 0.000 0.000 0.829
H 1a 0.000 0.000 0.120
H 1a 0.000 0.000 0.385
H 1b 0.333 0.667 0.215
H 1c 0.667 0.333 0.292
N 1b 0.333 0.667 0.923
N 1c 0.667 0.333 0.584
N 1b 0.333 0.667 0.482
N 1c 0.667 0.333 0.023
Mg has 6 H/N at 1.96–2.21 Å; Ti has 6 or 8 H/N at 1.84–2.13 Å; Ti–Ti contacts of 2.95–3.02 Å.
By those neighbours, the Mg polyhedra share edges with one another and form sheets; the Ti polyhedra share corners and edges with one another and form sheets. All the bonds between cations and anions together form sheets.

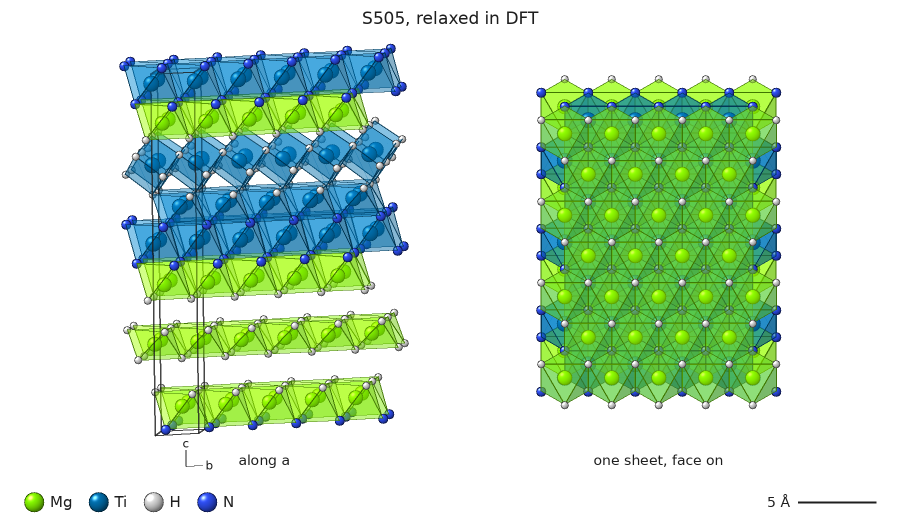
S505, relaxed in DFT, seen along a (left) and as one sheet, face on (right), with its conventional cell outlined. Polyhedra are drawn round Mg and Ti.

Volume 9.17 Å³/atom. Energy +39.5 meV/atom above DFT's lowest, where the learned potential had +34.9 above its own lowest of these.
On the final k-mesh, 13×13×2, the largest force is 0.032 eV/Å.
It is a metal, with 0.152 states per eV and atom at the Fermi level, whose weight in the atoms' spheres is 88% Ti d and 7% N p.
The relaxation and the bands in r²SCAN+rVV10 took 2157 s on 16 CPU cores (Intel(R) Xeon(R) Processor).
The bands nearest the Fermi level, in eV from it:
Γ: -3.87 -2.75 -2.58 -2.58 -2.42 -1.39 -1.39 -0.48 0.05 0.05 0.31 0.31 0.67 0.67 0.67 1.31
M: -4.25 -4.07 -3.67 -3.57 -3.22 -3.09 -2.83 -2.60 -2.24 -1.47 -0.22 0.95 0.96 1.97 2.04 2.04
K: -4.18 -4.09 -4.02 -3.91 -3.62 -3.61 -2.73 -2.67 -1.29 -1.21 0.24 0.94 1.34 1.35 1.80 1.82
A: -3.72 -2.96 -2.58 -2.58 -2.29 -1.39 -1.39 -0.51 0.05 0.05 0.31 0.31 0.67 0.67 0.69 1.31
L: -4.25 -4.07 -3.67 -3.57 -3.22 -3.09 -2.83 -2.60 -2.24 -1.47 -0.22 0.95 0.96 1.97 2.04 2.05
H: -4.18 -4.09 -4.02 -3.91 -3.62 -3.61 -2.73 -2.67 -1.29 -1.21 0.24 0.94 1.34 1.35 1.80 1.82
0.5 of the way from Γ to M: -4.08 -3.90 -3.43 -3.15 -2.99 -2.60 -2.45 -2.21 -1.13 -0.55 0.42 0.61 0.99 1.26 1.38 1.40
0.5 of the way from M to K: -4.44 -4.18 -3.76 -3.64 -3.54 -3.36 -2.93 -2.73 -1.94 -0.97 0.23 0.56 1.19 1.48 1.90 1.99
0.5 of the way from K to Γ: -4.16 -3.97 -3.54 -3.40 -3.22 -3.04 -2.52 -2.32 -1.23 -0.34 0.20 0.84 0.93 1.30 1.40 1.62
0.5 of the way from Γ to A: -3.80 -2.86 -2.58 -2.58 -2.34 -1.39 -1.39 -0.50 0.05 0.05 0.31 0.31 0.67 0.67 0.68 1.31
0.5 of the way from A to L: -4.08 -4.02 -3.41 -3.12 -2.99 -2.62 -2.45 -2.21 -1.13 -0.55 0.42 0.61 0.99 1.26 1.38 1.40
0.5 of the way from L to H: -4.44 -4.18 -3.76 -3.62 -3.57 -3.34 -2.94 -2.73 -1.94 -0.97 0.23 0.56 1.19 1.48 1.90 2.00
0.5 of the way from H to A: -4.17 -3.97 -3.61 -3.33 -3.23 -3.04 -2.53 -2.32 -1.23 -0.34 0.20 0.84 0.93 1.30 1.40 1.62
0.5 of the way from L to M: -4.25 -4.07 -3.67 -3.57 -3.22 -3.09 -2.83 -2.60 -2.24 -1.47 -0.22 0.95 0.96 1.97 2.04 2.04
0.5 of the way from H to K: -4.18 -4.09 -4.02 -3.91 -3.62 -3.61 -2.73 -2.67 -1.29 -1.21 0.24 0.94 1.34 1.35 1.80 1.82
The density of states per eV and atom, smeared by 0.1 eV, against the energy in eV from the Fermi level. An orbital's share counts only what lies in the atoms' spheres. Energies with no states are left out. Columns: total, H s, N p, Ti d.
-8.0: 0.12 0.02 0.01 0.01
-7.8: 0.12 0.02 0.01 0.01
-7.6: 0.14 0.02 0.02 0.01
-7.4: 0.16 0.02 0.02 0.01
-7.2: 0.19 0.03 0.03 0.01
-7.0: 0.18 0.02 0.03 0.01
-6.8: 0.27 0.03 0.05 0.02
-6.6: 0.36 0.04 0.08 0.03
-6.4: 0.29 0.03 0.06 0.02
-6.2: 0.34 0.03 0.09 0.03
-6.0: 0.47 0.05 0.12 0.05
-5.8: 0.38 0.04 0.09 0.04
-5.6: 0.32 0.03 0.08 0.04
-5.4: 0.40 0.04 0.11 0.05
-5.2: 0.54 0.04 0.18 0.09
-5.0: 0.44 0.05 0.12 0.06
-4.8: 0.33 0.04 0.08 0.04
-4.6: 0.27 0.03 0.07 0.03
-4.4: 0.30 0.03 0.09 0.04
-4.2: 0.50 0.03 0.17 0.08
-4.0: 0.36 0.03 0.11 0.05
-3.8: 0.26 0.03 0.08 0.03
-3.6: 0.37 0.04 0.12 0.03
-3.4: 0.37 0.04 0.12 0.03
-3.2: 0.44 0.05 0.15 0.04
-3.0: 0.41 0.03 0.16 0.04
-2.8: 0.38 0.05 0.12 0.03
-2.6: 0.37 0.06 0.10 0.02
-2.4: 0.22 0.04 0.05 0.01
-2.2: 0.12 0.01 0.04 0.02
-2.0: 0.15 0.00 0.04 0.03
-1.8: 0.11 0.00 0.02 0.03
-1.6: 0.13 0.00 0.01 0.05
-1.4: 0.12 0.00 0.01 0.06
-1.2: 0.11 0.00 0.01 0.06
-1.0: 0.14 0.00 0.01 0.07
-0.8: 0.11 0.00 0.00 0.06
-0.6: 0.10 0.00 0.01 0.06
-0.4: 0.05 0.00 0.00 0.03
-0.2: 0.07 0.00 0.00 0.04
0.0: 0.15 0.00 0.01 0.10
0.2: 0.23 0.00 0.01 0.15
0.4: 0.20 0.00 0.01 0.13
0.6: 0.24 0.00 0.01 0.16
0.8: 0.34 0.00 0.02 0.23
1.0: 0.40 0.00 0.02 0.28
1.2: 0.27 0.00 0.02 0.20
1.4: 0.48 0.00 0.03 0.35
1.6: 0.41 0.00 0.02 0.30
1.8: 0.46 0.00 0.03 0.35
2.0: 0.67 0.00 0.04 0.52
2.2: 0.71 0.00 0.04 0.54
2.4: 0.48 0.00 0.03 0.35
2.6: 0.37 0.00 0.02 0.26
2.8: 0.36 0.00 0.02 0.26
3.0: 0.31 0.01 0.01 0.18
3.2: 0.23 0.00 0.01 0.12
3.4: 0.22 0.00 0.01 0.11
3.6: 0.32 0.01 0.02 0.15
3.8: 0.35 0.01 0.02 0.18
4.0: 0.50 0.01 0.04 0.26
4.2: 0.52 0.01 0.05 0.26
4.4: 0.43 0.01 0.04 0.20
4.6: 0.40 0.01 0.04 0.16
4.8: 0.36 0.01 0.05 0.16
5.0: 0.39 0.01 0.03 0.13
5.2: 0.35 0.01 0.03 0.13
5.4: 0.28 0.01 0.02 0.10
5.6: 0.22 0.01 0.01 0.06
5.8: 0.23 0.01 0.01 0.06
6.0: 0.19 0.01 0.01 0.05
6.2: 0.13 0.01 0.01 0.01

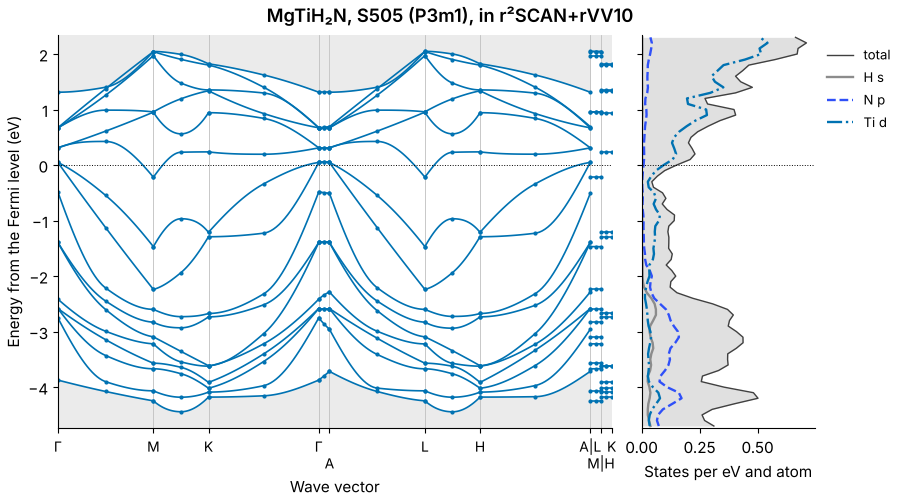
Bands and density of states of S505, in its cell of 20 atoms. It is a metal. Dots are calculated levels and lines join them in order of energy; only 16 bands round the Fermi level were kept, and any others lie in the grey areas.

S81, an ordered state, has 40 atoms in the cell that was calculated.
Its relaxation, from the learned potential's structure, with the volume in Å³/atom, the pressure in GPa, the largest force in eV/Å and the energy in meV/atom above the last step's:
9.518 +0.26 0.287 +0.35
9.689 -1.10 0.302 +0.86
9.546 -0.02 0.016 0.00
Relaxed:
P1; a 5.220, b 6.015, c 12.447, α 83.1, β 79.9, γ 90.0
Mg 0.141 0.426 0.276
Mg 0.894 0.119 0.486
Mg 0.477 0.226 0.098
Mg 0.391 0.373 0.487
Mg 0.964 0.968 0.108
Mg 0.894 0.628 0.486
Mg 0.477 0.715 0.098
Mg 0.403 0.875 0.482
Ti 0.397 0.026 0.877
Ti 0.646 0.824 0.684
Ti 0.898 0.276 0.879
Ti 0.146 0.074 0.683
Ti 0.397 0.525 0.878
Ti 0.648 0.324 0.683
Ti 0.899 0.775 0.879
Ti 0.146 0.574 0.683
H 0.838 0.241 0.033
H 0.541 0.762 0.935
H 0.118 0.187 0.188
H 0.766 0.896 0.397
H 0.329 0.488 0.029
H 0.041 0.011 0.937
H 0.503 0.445 0.200
H 0.256 0.174 0.390
H 0.838 0.732 0.033
H 0.540 0.260 0.935
H 0.118 0.709 0.188
H 0.811 0.399 0.385
H 0.328 0.986 0.033
H 0.040 0.510 0.940
H 0.599 0.951 0.177
H 0.256 0.621 0.390
N 0.773 0.050 0.779
N 0.521 0.100 0.583
N 0.272 0.300 0.779
N 0.018 0.349 0.586
N 0.773 0.550 0.780
N 0.521 0.598 0.583
N 0.272 0.800 0.779
N 0.026 0.849 0.583
Mg has 4 to 7 H/N at 1.91–2.14 Å (uncounted ones from 2.05); Ti has 6 or 7 H/N at 1.84–2.15 Å; Ti–Ti contacts of 2.92–3.02 Å.
By those neighbours, the Mg polyhedra share corners and edges with one another and form sheets; the Ti polyhedra share corners and edges with one another and form sheets. All the bonds between cations and anions together form a three-dimensional network.

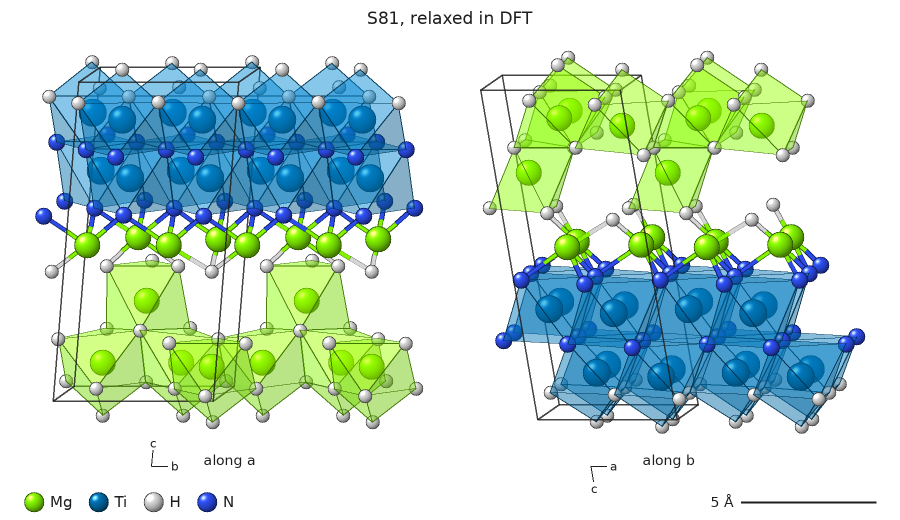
S81, relaxed in DFT, seen along a (left) and along b (right), with its conventional cell outlined. Polyhedra are drawn round Mg and Ti where four to nine neighbours enclose it.

Volume 9.55 Å³/atom. Energy +11.1 meV/atom above DFT's lowest, where the learned potential had +9.9 above its own lowest of these.
On the final k-mesh, 7×6×3, the largest force is 0.017 eV/Å.
It is a metal, with 0.076 states per eV and atom at the Fermi level, whose weight in the atoms' spheres is 94% Ti d and 3% N p.
The relaxation and the bands in r²SCAN+rVV10 took 2377 s on 60 CPU cores (Intel(R) Xeon(R) Processor).
The density of states per eV and atom, smeared by 0.1 eV, against the energy in eV from the Fermi level. An orbital's share counts only what lies in the atoms' spheres. Energies with no states are left out. Columns: total, H s, N p, Ti d.
-8.0: 0.18 0.03 0.02 0.01
-7.8: 0.18 0.02 0.03 0.01
-7.6: 0.16 0.02 0.03 0.01
-7.4: 0.16 0.02 0.03 0.01
-7.2: 0.17 0.02 0.03 0.01
-7.0: 0.23 0.03 0.04 0.01
-6.8: 0.29 0.03 0.06 0.02
-6.6: 0.40 0.04 0.10 0.03
-6.4: 0.39 0.03 0.11 0.03
-6.2: 0.43 0.03 0.12 0.04
-6.0: 0.37 0.04 0.10 0.04
-5.8: 0.34 0.03 0.10 0.04
-5.6: 0.52 0.05 0.15 0.07
-5.4: 0.69 0.06 0.21 0.10
-5.2: 0.70 0.05 0.24 0.12
-5.0: 0.30 0.03 0.09 0.04
-4.8: 0.27 0.03 0.07 0.03
-4.6: 0.31 0.04 0.07 0.03
-4.4: 0.29 0.03 0.08 0.03
-4.2: 0.39 0.05 0.10 0.04
-4.0: 0.40 0.06 0.10 0.04
-3.8: 0.48 0.08 0.11 0.04
-3.6: 0.55 0.09 0.14 0.05
-3.4: 0.50 0.06 0.17 0.05
-3.2: 0.28 0.02 0.11 0.04
-3.0: 0.14 0.01 0.06 0.02
-2.8: 0.09 0.00 0.04 0.01
-2.6: 0.05 0.00 0.02 0.01
-2.4: 0.05 0.00 0.02 0.01
-2.2: 0.02 0.00 0.01 0.00
-2.0: 0.04 0.00 0.01 0.01
-1.8: 0.08 0.00 0.01 0.03
-1.6: 0.09 0.00 0.01 0.04
-1.4: 0.11 0.00 0.01 0.06
-1.2: 0.11 0.00 0.01 0.06
-1.0: 0.21 0.00 0.01 0.11
-0.8: 0.15 0.00 0.01 0.08
-0.6: 0.09 0.00 0.00 0.06
-0.4: 0.07 0.00 0.00 0.04
-0.2: 0.06 0.00 0.00 0.04
0.0: 0.08 0.00 0.00 0.06
0.2: 0.08 0.00 0.00 0.06
0.4: 0.13 0.00 0.01 0.08
0.6: 0.32 0.00 0.03 0.18
0.8: 0.39 0.00 0.04 0.23
1.0: 0.28 0.00 0.02 0.18
1.2: 0.38 0.00 0.02 0.26
1.4: 0.43 0.00 0.02 0.29
1.6: 0.61 0.00 0.03 0.43
1.8: 0.66 0.00 0.03 0.45
2.0: 0.80 0.00 0.04 0.55
2.2: 0.68 0.00 0.04 0.46
2.4: 0.58 0.01 0.03 0.36
2.6: 0.62 0.01 0.03 0.40
2.8: 0.30 0.01 0.02 0.17
3.0: 0.27 0.01 0.01 0.13
3.2: 0.31 0.01 0.02 0.14
3.4: 0.34 0.01 0.02 0.16
3.6: 0.34 0.01 0.02 0.15
3.8: 0.41 0.01 0.03 0.22
4.0: 0.52 0.01 0.04 0.28
4.2: 0.45 0.01 0.04 0.22
4.4: 0.47 0.01 0.05 0.22
4.6: 0.54 0.01 0.08 0.27
4.8: 0.39 0.01 0.04 0.15
5.0: 0.31 0.01 0.02 0.10
5.2: 0.27 0.01 0.02 0.09
5.4: 0.25 0.01 0.02 0.08
5.6: 0.23 0.01 0.01 0.07
5.8: 0.19 0.01 0.01 0.05
6.0: 0.15 0.01 0.01 0.03
6.2: 0.15 0.01 0.01 0.02
6.4: 0.14 0.01 0.01 0.01

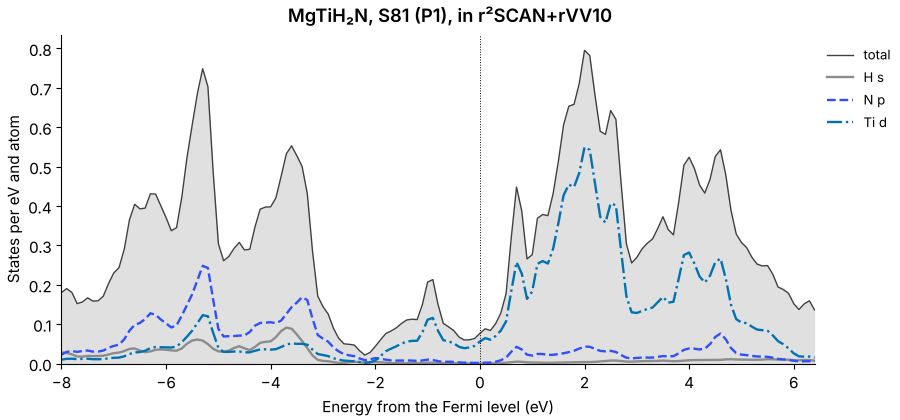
Density of states of S81, smeared by 0.1 eV. It is a metal. No bands along a path were calculated for this cell of 40 atoms.

S94, an ordered state, has 40 atoms in the cell that was calculated.
Its relaxation, from the learned potential's structure, with the volume in Å³/atom, the pressure in GPa, the largest force in eV/Å and the energy in meV/atom above the last step's:
9.514 +0.25 0.197 +0.20
9.663 -0.62 0.214 +0.92
9.543 -0.13 0.021 0.00
Relaxed:
Pm; a 5.214, b 6.011, c 12.257, α 90.0, β 96.5, γ 90.0
Mg 2c 0.739 0.245 0.288
Mg 1b 0.092 0.500 0.679
Mg 1b 0.253 0.500 0.305
Mg 2c 0.584 0.747 0.679
Mg 1a 0.085 0.000 0.692
Mg 1a 0.047 0.000 0.466
Ti 2c 0.357 0.251 0.076
Ti 2c 0.972 0.252 0.881
Ti 1b 0.858 0.500 0.076
Ti 1b 0.471 0.500 0.881
Ti 1a 0.855 0.000 0.076
Ti 1a 0.474 0.000 0.881
H 2c 0.385 0.245 0.229
H 1b 0.544 0.500 0.138
H 1b 0.608 0.500 0.368
H 2c 0.084 0.262 0.382
H 1b 0.906 0.500 0.229
H 2c 0.039 0.751 0.137
H 2c 0.910 0.776 0.587
H 1b 0.397 0.500 0.593
H 1a 0.538 0.000 0.138
H 1a 0.355 0.000 0.583
H 1a 0.909 0.000 0.226
H 1a 0.695 0.000 0.390
N 1b 0.165 0.500 0.976
N 1b 0.782 0.500 0.780
N 2c 0.663 0.750 0.976
N 2c 0.280 0.749 0.783
N 1a 0.164 0.000 0.978
N 1a 0.773 0.000 0.781
Mg has 3 to 6 H/N at 1.90–2.19 Å (uncounted ones from 2.01); Ti has 6 or 7 H/N at 1.82–2.15 Å; Ti–Ti contacts of 2.93–3.03 Å.
By those neighbours, the Mg polyhedra share corners and edges with one another and form sheets; the Ti polyhedra share corners and edges with one another and form sheets. All the bonds between cations and anions together form sheets.

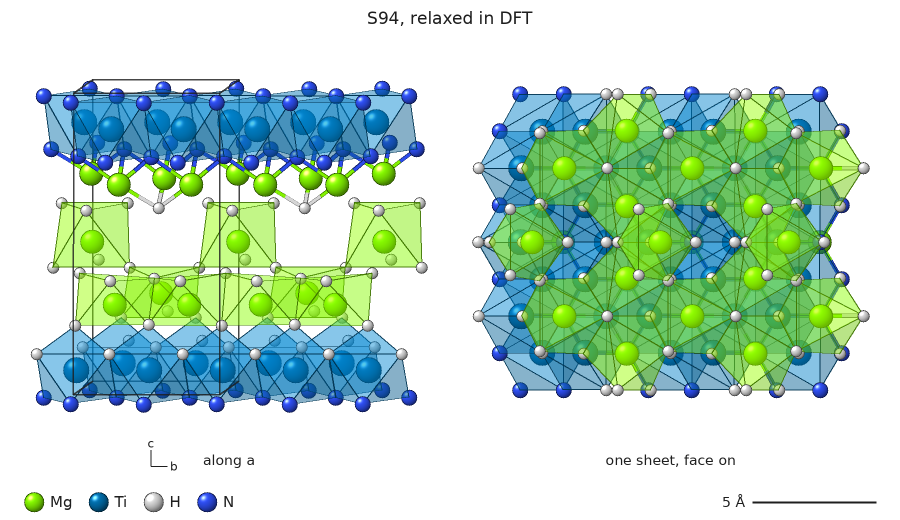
S94, relaxed in DFT, seen along a (left) and as one sheet, face on (right), with its conventional cell outlined. Polyhedra are drawn round Mg and Ti where four to nine neighbours enclose it.

Volume 9.54 Å³/atom. Energy +13.1 meV/atom above DFT's lowest, where the learned potential had +12.2 above its own lowest of these.
On the final k-mesh, 7×6×3, the largest force is 0.021 eV/Å.
It is a metal, with 0.072 states per eV and atom at the Fermi level, whose weight in the atoms' spheres is 94% Ti d and 3% N p.
The relaxation and the bands in r²SCAN+rVV10 took 1799 s on 60 CPU cores (Intel(R) Xeon(R) Processor).
The density of states per eV and atom, smeared by 0.1 eV, against the energy in eV from the Fermi level. An orbital's share counts only what lies in the atoms' spheres. Energies with no states are left out. Columns: total, H s, N p, Ti d.
-8.0: 0.18 0.03 0.02 0.01
-7.8: 0.22 0.03 0.04 0.01
-7.6: 0.15 0.02 0.03 0.01
-7.4: 0.15 0.02 0.03 0.01
-7.2: 0.17 0.02 0.03 0.01
-7.0: 0.25 0.03 0.05 0.02
-6.8: 0.30 0.03 0.07 0.02
-6.6: 0.40 0.04 0.10 0.03
-6.4: 0.40 0.03 0.12 0.03
-6.2: 0.42 0.03 0.12 0.04
-6.0: 0.37 0.03 0.10 0.04
-5.8: 0.33 0.03 0.10 0.04
-5.6: 0.45 0.03 0.14 0.06
-5.4: 0.61 0.04 0.21 0.10
-5.2: 0.73 0.06 0.24 0.13
-5.0: 0.39 0.05 0.09 0.05
-4.8: 0.31 0.05 0.07 0.03
-4.6: 0.34 0.05 0.07 0.03
-4.4: 0.29 0.04 0.08 0.03
-4.2: 0.38 0.06 0.09 0.03
-4.0: 0.44 0.07 0.11 0.04
-3.8: 0.47 0.08 0.11 0.04
-3.6: 0.57 0.09 0.15 0.05
-3.4: 0.49 0.05 0.17 0.05
-3.2: 0.26 0.02 0.11 0.03
-3.0: 0.14 0.01 0.06 0.02
-2.8: 0.10 0.00 0.04 0.01
-2.6: 0.05 0.00 0.02 0.01
-2.4: 0.05 0.00 0.02 0.01
-2.2: 0.03 0.00 0.01 0.00
-2.0: 0.07 0.00 0.01 0.02
-1.8: 0.10 0.00 0.01 0.04
-1.6: 0.10 0.00 0.01 0.05
-1.4: 0.15 0.00 0.01 0.07
-1.2: 0.14 0.00 0.01 0.07
-1.0: 0.15 0.00 0.01 0.08
-0.8: 0.10 0.00 0.00 0.06
-0.6: 0.09 0.00 0.00 0.06
-0.4: 0.07 0.00 0.00 0.04
-0.2: 0.06 0.00 0.00 0.04
0.0: 0.07 0.00 0.00 0.05
0.2: 0.08 0.00 0.00 0.06
0.4: 0.15 0.00 0.01 0.09
0.6: 0.38 0.00 0.04 0.22
0.8: 0.33 0.00 0.03 0.20
1.0: 0.31 0.00 0.02 0.21
1.2: 0.36 0.00 0.02 0.25
1.4: 0.44 0.00 0.02 0.29
1.6: 0.58 0.00 0.03 0.41
1.8: 0.66 0.00 0.03 0.45
2.0: 0.78 0.00 0.04 0.55
2.2: 0.62 0.00 0.04 0.41
2.4: 0.56 0.01 0.03 0.34
2.6: 0.64 0.01 0.03 0.42
2.8: 0.35 0.01 0.02 0.20
3.0: 0.28 0.01 0.01 0.13
3.2: 0.31 0.01 0.02 0.13
3.4: 0.34 0.01 0.02 0.16
3.6: 0.35 0.01 0.02 0.16
3.8: 0.44 0.01 0.03 0.22
4.0: 0.51 0.01 0.04 0.27
4.2: 0.44 0.01 0.04 0.22
4.4: 0.47 0.01 0.05 0.23
4.6: 0.55 0.01 0.08 0.27
4.8: 0.38 0.01 0.04 0.15
5.0: 0.28 0.01 0.02 0.09

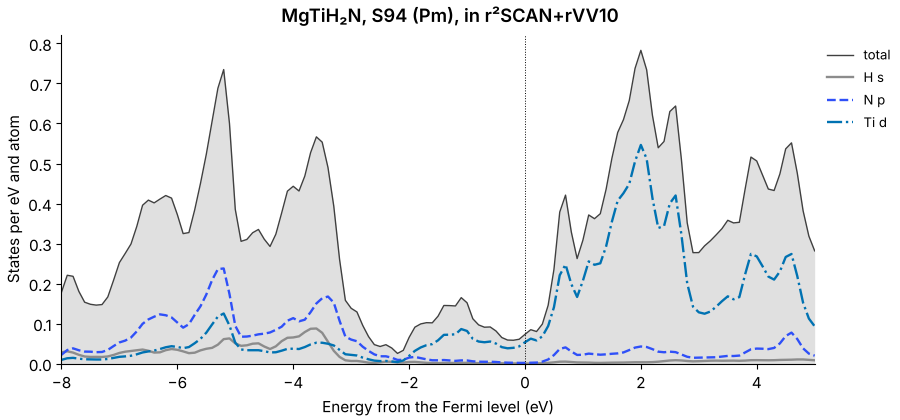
Density of states of S94, smeared by 0.1 eV. It is a metal. No bands along a path were calculated for this cell of 40 atoms.
